# The electronic structure of SbWS4F, state by state

The nominal charges in SbWS4F are Sb +3, W +6, S -2 and F -1. A search with a learned interatomic potential found its low states, of which a few were chosen to stand for the rest. The states were relaxed in DFT (VASP 6.6.1, r²SCAN+rVV10, PAW, a cutoff of 600 eV, no spin-orbit coupling and no U), keeping their symmetry. They were picked by the potential's energies, as the lowest states of the close polymorphs and of some unlike ones, so some low states are left out. The relaxations used a coarser k-mesh than the final energies and bands. A structure is given by its space group, its conventional cell in Å and degrees, and one atom of each site, with its Wyckoff position and fractional coordinates. Wave vectors and meshes refer to the primitive cell that was calculated, which isn't always the one printed. An atom's neighbours are those within 1.2 times the distance of its nearest, with each distance scaled by the two atoms' covalent radii, and any within the sum of those radii.

S1, an ordered state, has 42 atoms in the cell that was calculated.
Its relaxation, from the learned potential's structure, with the volume in Å³/atom, the pressure in GPa, the largest force in eV/Å and the energy in meV/atom above the last step's:
21.615 +1.18 0.749 +2.52
21.943 +0.85 0.738 +2.10
21.924 +0.11 0.071 +0.10
21.936 +0.05 0.042 +0.03
21.959 +0.01 0.035 0.00
Relaxed:
P1; a 5.468, b 9.458, c 18.187, α 82.7, β 81.4, γ 90.0
Sb 0.409 0.767 0.477
Sb 0.901 0.461 0.625
Sb 0.515 0.380 0.398
Sb 0.068 0.649 0.293
Sb 0.351 0.192 0.730
Sb 0.876 0.074 0.546
W 0.121 0.921 0.011
W 0.621 0.421 0.011
W 0.121 0.255 0.010
W 0.620 0.754 0.012
W 0.120 0.587 0.012
W 0.621 0.088 0.011
S 0.325 0.214 0.324
S 0.122 0.518 0.415
S 0.886 0.707 0.759
S 0.623 0.917 0.286
S 0.692 0.523 0.277
S 0.959 0.318 0.746
S 0.632 0.133 0.264
S 0.222 0.994 0.662
S 0.911 0.067 0.098
S 0.410 0.900 0.100
S 0.498 0.942 0.923
S 0.998 0.775 0.924
S 0.910 0.398 0.099
S 0.498 0.277 0.923
S 0.639 0.626 0.698
S 0.871 0.847 0.361
S 0.526 0.322 0.608
S 0.899 0.924 0.736
S 0.408 0.233 0.099
S 0.910 0.733 0.100
S 0.998 0.108 0.923
S 0.495 0.609 0.924
S 0.410 0.565 0.100
S 0.998 0.444 0.923
F 0.624 0.864 0.533
F 0.601 0.596 0.501
F 0.196 0.713 0.572
F 0.755 0.129 0.451
F 0.091 0.244 0.523
F 0.146 0.977 0.489
Sb has 3 S/F at 1.95–2.52 Å (uncounted ones from 2.47); W has 6 S at 2.39–2.41 Å; S–S contacts of 2.04–2.11 Å.
By those neighbours, the Sb polyhedra share corners with one another and form isolated groups and chains; the W polyhedra share edges with one another and form sheets. All the bonds between cations and anions together form isolated groups, chains and sheets.

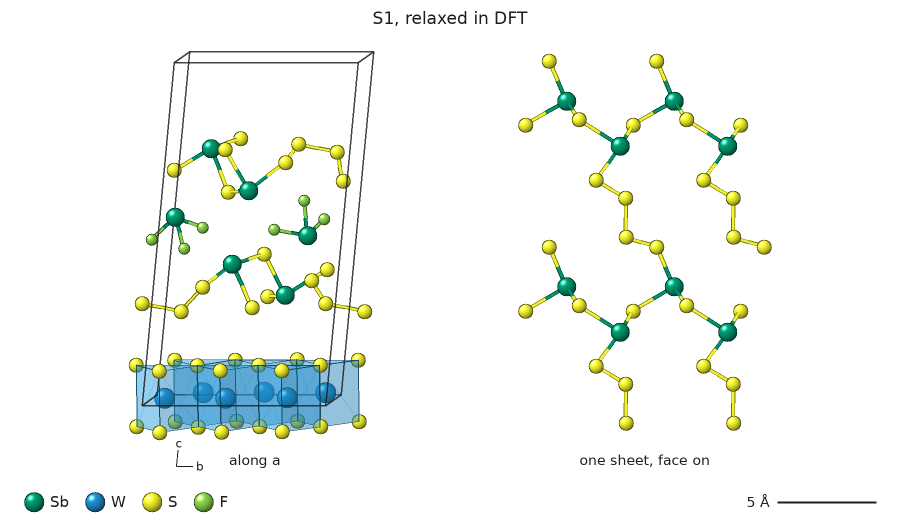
S1, relaxed in DFT, seen along a (left) and as one sheet, face on (right), with its conventional cell outlined. Polyhedra are drawn round W.

Volume 21.96 Å³/atom. Energy +0.2 meV/atom above DFT's lowest, where the learned potential had 0.0 above its own lowest of these.
On the final k-mesh, 4×3×2, the largest force is 0.020 eV/Å.
The gap is 1.91 eV, and direct.
The valence top lies at k = (0.000, 0.000, 0.500) in the calculated cell's axes, and is 73% W d, 19% S p and 3% Sb p. Its inverse masses along x, y and z are 0.55, 0.45 and 0.44 per electron mass.
The conduction bottom lies at k = (0.000, 0.000, 0.500) in the calculated cell's axes, and is 49% W d, 19% Sb p, 19% S p and 5% S s. Its inverse masses along x, y and z are 1.09, 0.42 and 0.16 per electron mass.
The relaxation and the bands in r²SCAN+rVV10 took 2380 s on 60 CPU cores (Intel(R) Xeon(R) Processor).
In our DFT code, on that code's own k-mesh, r²SCAN without rVV10 gives a gap of 1.94 eV and the hybrid with 13.5% exact exchange 2.56 eV. That share is 1/ε∞, with ε∞ = 7.40 from r²SCAN's linear response for S2, since this one's own ε∞ wasn't calculated. Adding the shift gives 2.53 eV.
The density of states per eV and atom, smeared by 0.1 eV, against the energy in eV from the valence top. An orbital's share counts only what lies in the atoms' spheres. Energies with no states are left out. Columns: total, F p, S p, Sb p, W d.
-8.0: 0.01 0.00 0.00 0.00 0.00
-7.8: 0.08 0.00 0.00 0.00 0.00
-7.6: 0.12 0.00 0.01 0.00 0.00
-7.4: 0.07 0.00 0.00 0.00 0.00
-7.2: 0.06 0.00 0.00 0.00 0.00
-7.0: 0.09 0.00 0.01 0.00 0.01
-6.8: 0.12 0.00 0.02 0.00 0.01
-6.6: 0.31 0.05 0.03 0.01 0.02
-6.4: 0.65 0.21 0.05 0.04 0.04
-6.2: 0.39 0.04 0.05 0.01 0.04
-6.0: 0.65 0.13 0.08 0.02 0.07
-5.8: 0.75 0.13 0.11 0.03 0.06
-5.6: 0.44 0.08 0.07 0.01 0.03
-5.4: 0.41 0.12 0.05 0.01 0.03
-5.2: 0.46 0.14 0.05 0.01 0.03
-5.0: 0.74 0.18 0.09 0.02 0.03
-4.8: 1.11 0.25 0.14 0.02 0.08
-4.6: 1.01 0.25 0.13 0.02 0.07
-4.4: 0.69 0.22 0.08 0.02 0.04
-4.2: 0.69 0.27 0.07 0.02 0.04
-4.0: 0.87 0.31 0.09 0.02 0.07
-3.8: 1.06 0.26 0.15 0.02 0.13
-3.6: 0.81 0.12 0.13 0.03 0.08
-3.4: 0.67 0.08 0.11 0.04 0.06
-3.2: 0.52 0.04 0.10 0.03 0.04
-3.0: 0.55 0.03 0.10 0.03 0.06
-2.8: 0.63 0.05 0.11 0.04 0.08
-2.6: 0.54 0.02 0.11 0.02 0.08
-2.4: 0.79 0.01 0.17 0.01 0.10
-2.2: 0.75 0.02 0.17 0.02 0.07
-2.0: 0.47 0.01 0.11 0.02 0.04
-1.8: 0.56 0.01 0.13 0.03 0.03
-1.6: 0.65 0.02 0.15 0.03 0.03
-1.4: 0.52 0.01 0.11 0.03 0.04
-1.2: 0.68 0.01 0.14 0.02 0.10
-1.0: 0.94 0.01 0.18 0.02 0.18
-0.8: 0.55 0.01 0.10 0.01 0.10
-0.6: 0.42 0.00 0.07 0.01 0.09
-0.4: 0.43 0.00 0.09 0.02 0.06
-0.2: 0.43 0.01 0.10 0.02 0.05
0.0: 0.11 0.00 0.02 0.00 0.03
1.8: 0.03 0.00 0.00 0.00 0.01
2.0: 0.23 0.00 0.02 0.01 0.07
2.2: 0.40 0.00 0.05 0.03 0.10
2.4: 0.57 0.00 0.06 0.04 0.17
2.6: 0.71 0.00 0.08 0.05 0.24
2.8: 0.83 0.00 0.10 0.06 0.29
3.0: 0.92 0.00 0.11 0.07 0.31
3.2: 0.82 0.01 0.09 0.08 0.26
3.4: 0.74 0.01 0.07 0.08 0.23
3.6: 0.76 0.01 0.09 0.07 0.20
3.8: 0.68 0.01 0.08 0.06 0.19
4.0: 0.60 0.01 0.08 0.07 0.13
4.2: 0.68 0.01 0.10 0.09 0.11
4.4: 0.42 0.01 0.06 0.06 0.06
4.6: 0.51 0.01 0.07 0.08 0.07
4.8: 0.68 0.01 0.09 0.09 0.14
5.0: 0.60 0.02 0.08 0.09 0.12
5.2: 0.34 0.02 0.04 0.08 0.04
5.4: 0.27 0.01 0.03 0.04 0.07
5.6: 0.14 0.00 0.01 0.01 0.04
5.8: 0.16 0.01 0.01 0.01 0.02

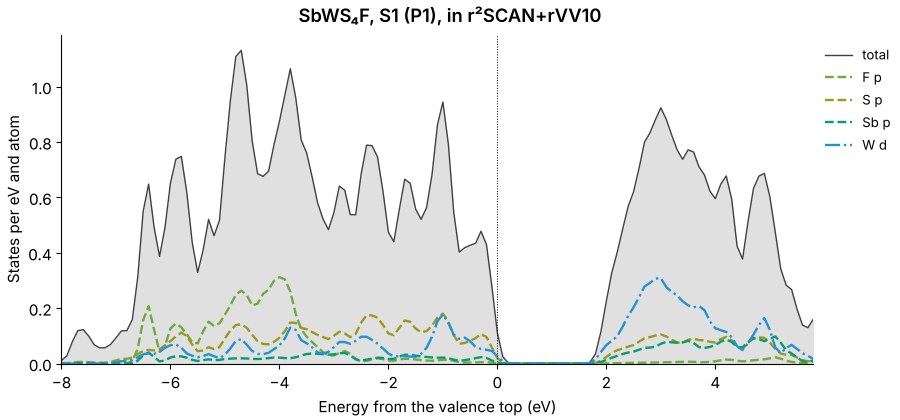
Density of states of S1, smeared by 0.1 eV. The gap on the k-mesh is 1.91 eV. The valence top has most weight on W d, and the conduction bottom on W d. No bands along a path were calculated for this cell of 42 atoms.

S12, an ordered state, has 42 atoms in the cell that was calculated.
Relaxed:
P1; a 5.499, b 9.458, c 17.956, α 95.6, β 97.1, γ 90.5
Sb 0.453 0.191 0.539
Sb 0.798 0.418 0.380
Sb 0.685 0.699 0.608
Sb 0.182 0.534 0.724
Sb 0.368 0.619 0.270
Sb 0.940 0.932 0.441
W 0.096 0.100 0.991
W 0.597 0.601 0.993
W 0.097 0.767 0.993
W 0.598 0.267 0.992
W 0.097 0.434 0.993
W 0.597 0.934 0.992
S 0.302 0.277 0.700
S 0.034 0.544 0.591
S 0.733 0.261 0.257
S 0.880 0.037 0.730
S 0.603 0.621 0.729
S 0.824 0.588 0.284
S 0.025 0.855 0.680
S 0.378 0.855 0.349
S 0.894 0.916 0.904
S 0.394 0.083 0.903
S 0.464 0.117 0.079
S 0.966 0.282 0.080
S 0.895 0.584 0.905
S 0.467 0.784 0.081
S 0.353 0.990 0.265
S 0.946 0.197 0.667
S 0.357 0.494 0.381
S 0.719 0.047 0.259
S 0.393 0.750 0.904
S 0.894 0.251 0.903
S 0.966 0.951 0.080
S 0.467 0.449 0.081
S 0.394 0.418 0.904
S 0.966 0.617 0.081
F 0.566 0.173 0.439
F 0.496 0.395 0.537
F 0.117 0.202 0.487
F 0.758 0.969 0.527
F 0.902 0.733 0.456
F 0.240 0.938 0.513
Sb has 3 S/F at 1.94–2.54 Å (uncounted ones from 2.63); W has 6 S at 2.40–2.41 Å; S–S contacts of 2.03–2.10 Å.
By those neighbours, the Sb polyhedra share corners and edges with one another and form isolated groups and chains; the W polyhedra share edges with one another and form sheets. All the bonds between cations and anions together form isolated groups, chains and sheets.
Volume 21.95 Å³/atom. Energy +2.8 meV/atom above DFT's lowest, where the learned potential had +3.0 above its own lowest of these.
On the final k-mesh, 4×3×2, the largest force is 0.025 eV/Å.
The gap is 1.80 eV, and the smallest direct one 1.86 eV.
The valence top lies at k = (0.500, 0.000, 0.500) in the calculated cell's axes, and is 67% S p, 12% Sb p, 11% Sb s and 6% F p. Its inverse masses along x, y and z are 0.95, 0.57 and 0.01 per electron mass.
The conduction bottom lies at k = (0.000, 0.000, 0.500) in the calculated cell's axes, and is 86% W d, 9% W s and 3% S p, 2-fold degenerate or nearly so. Its inverse masses along x, y and z, as a mean over those bands, are 3.19, 3.27 and -0.01 per electron mass.
The relaxation and the bands in r²SCAN+rVV10 took 8698 s on 60 CPU cores (Intel(R) Xeon(R) Processor).
In our DFT code, on that code's own k-mesh, r²SCAN without rVV10 gives a gap of 1.78 eV and the hybrid with 13.5% exact exchange 2.48 eV. That share is 1/ε∞, with ε∞ = 7.40 from r²SCAN's linear response for S2, since this one's own ε∞ wasn't calculated. Adding the shift gives 2.50 eV.

S13, an ordered state, has 42 atoms in the cell that was calculated.
Its relaxation, from the learned potential's structure, with the volume in Å³/atom, the pressure in GPa, the largest force in eV/Å and the energy in meV/atom above the last step's:
21.714 +1.19 0.761 +4.21
22.045 +0.86 0.761 +3.98
21.933 +0.36 0.288 +1.88
21.912 +0.04 0.179 +1.66
21.951 -0.08 0.117 +1.56
21.930 +0.34 0.106 +1.41
22.105 +0.12 0.156 +1.75
21.984 +0.02 0.024 +1.36
21.984 -0.01 0.185 +0.23
21.652 +0.41 0.177 +0.42
21.887 +0.09 0.038 0.00
Relaxed:
P1; a 5.506, b 9.439, c 17.904, α 88.9, β 81.2, γ 89.8
Sb 0.100 0.226 0.460
Sb 0.476 0.495 0.619
Sb 0.937 0.720 0.389
Sb 0.544 0.538 0.272
Sb 0.935 0.704 0.728
Sb 0.530 0.981 0.557
W 0.871 0.063 0.005
W 0.372 0.564 0.004
W 0.873 0.730 0.004
W 0.371 0.230 0.005
W 0.872 0.397 0.004
W 0.372 0.898 0.005
S 0.401 0.284 0.296
S 0.573 0.566 0.406
S 0.376 0.349 0.741
S 0.850 0.041 0.268
S 0.128 0.624 0.268
S 0.490 0.676 0.717
S 0.662 0.865 0.317
S 0.984 0.935 0.653
S 0.995 0.893 0.093
S 0.494 0.061 0.094
S 0.583 0.067 0.917
S 0.081 0.233 0.917
S 0.996 0.561 0.092
S 0.583 0.734 0.916
S 0.983 0.085 0.736
S 0.723 0.210 0.331
S 0.041 0.571 0.613
S 0.356 0.135 0.736
S 0.496 0.727 0.092
S 0.994 0.228 0.093
S 0.084 0.901 0.916
S 0.584 0.400 0.916
S 0.494 0.395 0.093
S 0.083 0.566 0.915
F 0.885 0.217 0.558
F 0.062 0.430 0.461
F 0.378 0.246 0.517
F 0.783 0.003 0.469
F 0.574 0.778 0.542
F 0.287 0.977 0.487
Sb has 3 S/F at 1.94–2.54 Å (uncounted ones from 2.63); W has 6 S at 2.39–2.41 Å; S–S contacts of 2.03–2.11 Å.
By those neighbours, the Sb polyhedra share corners with one another and form isolated groups and chains; the W polyhedra share edges with one another and form sheets. All the bonds between cations and anions together form isolated groups, chains and sheets.

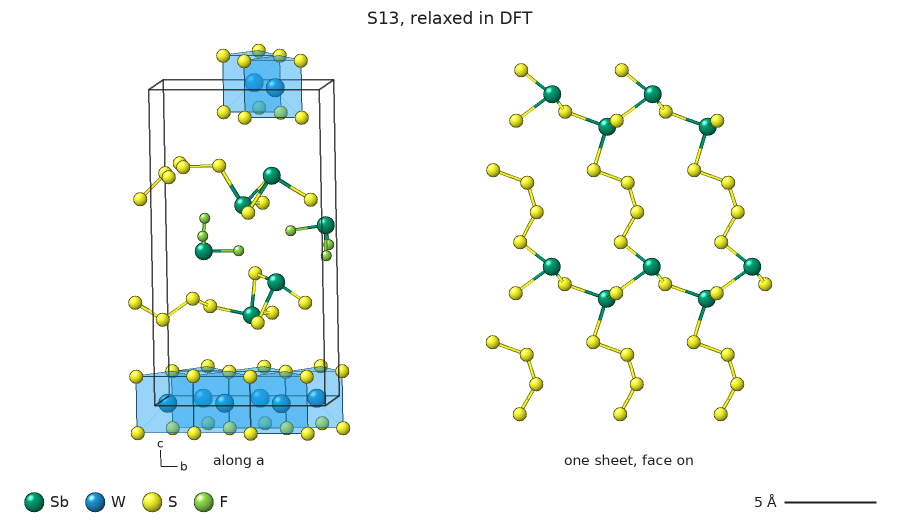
S13, relaxed in DFT, seen along a (left) and as one sheet, face on (right), with its conventional cell outlined. Polyhedra are drawn round W.

Volume 21.89 Å³/atom. Energy +2.8 meV/atom above DFT's lowest, where the learned potential had +3.0 above its own lowest of these.
On the final k-mesh, 4×3×2, the largest force is 0.034 eV/Å.
The gap is 1.78 eV, and the smallest direct one 1.85 eV.
The valence top lies at k = (0.500, 0.000, 0.000) in the calculated cell's axes, and is 68% S p, 12% Sb p, 10% Sb s and 5% F p. Its inverse masses along x, y and z are 0.98, 0.63 and 0.01 per electron mass.
The conduction bottom lies at k = (0.000, 0.000, 0.000) in the calculated cell's axes, and is 86% W d, 9% W s and 3% S p. Its inverse masses along x, y and z are 3.03, 2.71 and 0.00 per electron mass.
The relaxation and the bands in r²SCAN+rVV10 took 7617 s on 60 CPU cores (Intel(R) Xeon(R) Processor).
In our DFT code, on that code's own k-mesh, r²SCAN without rVV10 gives a gap of 1.77 eV and the hybrid with 13.5% exact exchange 2.46 eV. That share is 1/ε∞, with ε∞ = 7.40 from r²SCAN's linear response for S2, since this one's own ε∞ wasn't calculated. Adding the shift gives 2.47 eV.
The density of states per eV and atom, smeared by 0.1 eV, against the energy in eV from the valence top. An orbital's share counts only what lies in the atoms' spheres. Energies with no states are left out. Columns: total, F p, S p, Sb p, W d.
-8.0: 0.03 0.00 0.00 0.00 0.00
-7.8: 0.10 0.00 0.01 0.00 0.00
-7.6: 0.09 0.00 0.01 0.00 0.00
-7.4: 0.04 0.00 0.00 0.00 0.00
-7.2: 0.09 0.00 0.01 0.00 0.00
-7.0: 0.13 0.00 0.02 0.00 0.01
-6.8: 0.16 0.01 0.02 0.00 0.01
-6.6: 0.51 0.13 0.04 0.02 0.03
-6.4: 0.64 0.20 0.05 0.03 0.04
-6.2: 0.70 0.20 0.07 0.03 0.06
-6.0: 0.68 0.14 0.08 0.02 0.07
-5.8: 0.59 0.07 0.10 0.02 0.04
-5.6: 0.44 0.09 0.06 0.01 0.03
-5.4: 0.47 0.10 0.06 0.01 0.03
-5.2: 0.59 0.18 0.07 0.01 0.02
-5.0: 0.87 0.18 0.11 0.01 0.05
-4.8: 1.03 0.24 0.13 0.01 0.09
-4.6: 0.81 0.26 0.09 0.01 0.04
-4.4: 0.78 0.31 0.08 0.02 0.04
-4.2: 0.90 0.37 0.08 0.02 0.05
-4.0: 0.90 0.22 0.13 0.02 0.10
-3.8: 0.86 0.07 0.15 0.03 0.11
-3.6: 0.69 0.05 0.12 0.03 0.08
-3.4: 0.48 0.04 0.09 0.03 0.04
-3.2: 0.46 0.03 0.08 0.03 0.04
-3.0: 0.62 0.03 0.11 0.03 0.08
-2.8: 0.45 0.02 0.08 0.02 0.07
-2.6: 0.75 0.03 0.15 0.02 0.09
-2.4: 0.81 0.02 0.18 0.02 0.08
-2.2: 0.73 0.02 0.16 0.03 0.06
-2.0: 0.50 0.02 0.11 0.02 0.02
-1.8: 0.58 0.01 0.14 0.02 0.02
-1.6: 0.53 0.01 0.12 0.03 0.03
-1.4: 0.57 0.01 0.12 0.03 0.06
-1.2: 0.77 0.01 0.14 0.02 0.17
-1.0: 0.73 0.01 0.14 0.02 0.13
-0.8: 0.58 0.01 0.12 0.02 0.09
-0.6: 0.43 0.00 0.08 0.01 0.08
-0.4: 0.25 0.00 0.05 0.01 0.05
-0.2: 0.34 0.00 0.07 0.02 0.04
0.0: 0.13 0.00 0.03 0.01 0.01
0.2: 0.01 0.00 0.00 0.00 0.00
1.6: 0.01 0.00 0.00 0.00 0.00
1.8: 0.08 0.00 0.01 0.00 0.04
2.0: 0.27 0.00 0.03 0.02 0.08
2.2: 0.54 0.00 0.05 0.04 0.17
2.4: 0.65 0.00 0.07 0.05 0.20
2.6: 0.84 0.00 0.10 0.06 0.29
2.8: 0.98 0.01 0.11 0.07 0.33
3.0: 0.80 0.01 0.09 0.08 0.25
3.2: 0.76 0.01 0.08 0.07 0.25
3.4: 0.71 0.01 0.08 0.07 0.21
3.6: 0.72 0.01 0.08 0.07 0.19
3.8: 0.66 0.01 0.08 0.08 0.14
4.0: 0.67 0.01 0.09 0.08 0.13
4.2: 0.59 0.02 0.08 0.09 0.08
4.4: 0.44 0.02 0.06 0.07 0.05
4.6: 0.56 0.02 0.08 0.08 0.11
4.8: 0.64 0.01 0.09 0.07 0.16
5.0: 0.32 0.01 0.04 0.06 0.05
5.2: 0.29 0.01 0.03 0.05 0.05
5.4: 0.28 0.00 0.03 0.04 0.06
5.6: 0.22 0.01 0.02 0.03 0.03
5.8: 0.25 0.02 0.01 0.04 0.01

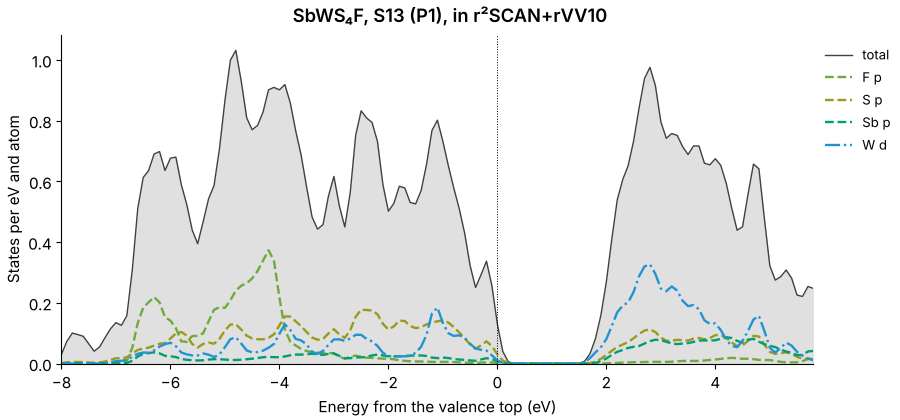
Density of states of S13, smeared by 0.1 eV. The gap on the k-mesh is 1.78 eV. The valence top has most weight on S p, and the conduction bottom on W d. No bands along a path were calculated for this cell of 42 atoms.

S14, an ordered state of polymorph S2, has 42 atoms in the cell that was calculated.
Its relaxation, from the learned potential's structure, with the volume in Å³/atom, the pressure in GPa, the largest force in eV/Å and the energy in meV/atom above the last step's:
21.469 +1.22 0.740 +6.42
21.833 +0.80 0.715 +6.15
21.757 +0.48 0.438 +4.03
21.618 +0.03 0.158 +3.49
21.663 +0.04 0.185 +3.17
21.707 +0.07 0.072 +3.05
21.648 +0.14 0.079 +2.98
21.638 +0.10 0.106 +2.93
21.647 +0.09 0.108 +2.89
21.665 +0.09 0.057 +2.83
21.664 +0.10 0.053 +2.75
21.656 +0.11 0.066 +2.69
21.612 +0.07 0.099 +2.80
21.668 +0.11 0.122 +2.64
21.656 +0.06 0.038 +2.60
21.656 0.00 0.250 +0.79
21.313 +0.48 0.254 +1.09
21.649 -0.03 0.087 -0.05
21.585 +0.14 0.054 -0.13
21.567 +0.08 0.048 -0.12
21.474 +0.19 0.032 0.00
21.397 +0.20 0.171 +0.42
21.490 +0.18 0.025 0.00
Relaxed:
P1; a 5.491, b 9.446, c 17.658, α 84.0, β 82.3, γ 89.9
Sb 0.941 0.174 0.531
Sb 0.573 0.473 0.378
Sb 0.848 0.639 0.599
Sb 0.402 0.391 0.711
Sb 0.017 0.719 0.264
Sb 0.478 0.937 0.445
W 0.132 0.126 0.989
W 0.632 0.626 0.989
W 0.131 0.793 0.989
W 0.631 0.293 0.989
W 0.132 0.459 0.989
W 0.632 0.960 0.989
S 0.763 0.970 0.714
S 0.395 0.567 0.603
S 0.635 0.357 0.255
S 0.390 0.019 0.708
S 0.862 0.433 0.697
S 0.558 0.679 0.279
S 0.782 0.755 0.722
S 0.016 0.919 0.349
S 0.003 0.976 0.899
S 0.504 0.144 0.899
S 0.426 0.109 0.079
S 0.927 0.275 0.078
S 0.004 0.644 0.899
S 0.427 0.776 0.079
S 0.023 0.093 0.268
S 0.404 0.192 0.627
S 0.026 0.546 0.374
S 0.650 0.141 0.264
S 0.502 0.811 0.899
S 0.003 0.310 0.899
S 0.925 0.942 0.079
S 0.425 0.442 0.079
S 0.504 0.478 0.899
S 0.926 0.608 0.079
F 0.216 0.188 0.448
F 0.927 0.381 0.520
F 0.731 0.185 0.449
F 0.202 0.924 0.529
F 0.491 0.730 0.457
F 0.688 0.926 0.528
Sb has 3 S/F at 1.95–2.57 Å; W has 6 S at 2.40–2.41 Å; S–S contacts of 2.03–2.11 Å.
By those neighbours, the Sb polyhedra share edges with one another and form isolated groups; the W polyhedra share edges with one another and form sheets. All the bonds between cations and anions together form isolated groups and sheets.

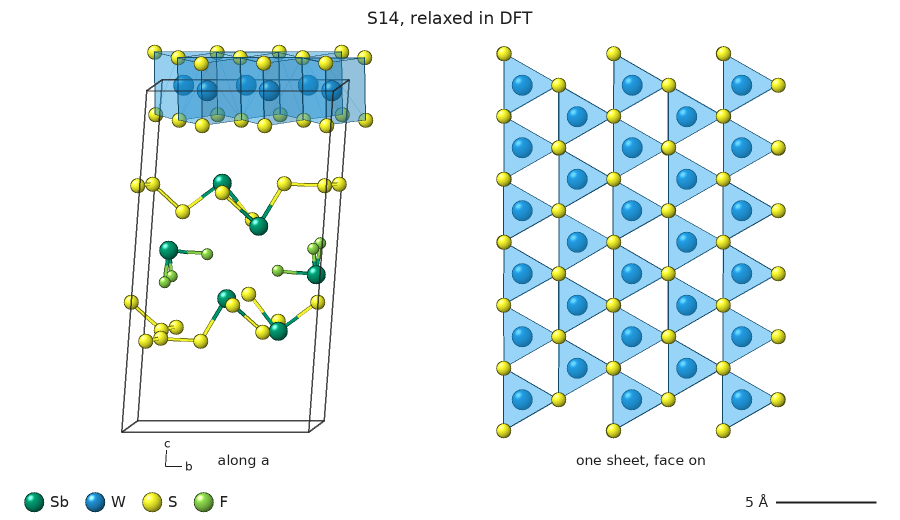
S14, relaxed in DFT, seen along a (left) and as one sheet, face on (right), with its conventional cell outlined. Polyhedra are drawn round W.

Volume 21.49 Å³/atom. Energy +2.1 meV/atom above DFT's lowest, where the learned potential had +3.0 above its own lowest of these.
On the final k-mesh, 4×3×2, the largest force is 0.030 eV/Å.
The gap is 1.72 eV, and the smallest direct one 1.83 eV.
The valence top lies at k = (0.000, 0.333, 0.500) in the calculated cell's axes, and is 65% S p, 15% Sb p, 9% W d and 5% Sb s. Its inverse masses along x, y and z are 0.57, 0.38 and 0.33 per electron mass.
The conduction bottom lies at k = (0.500, 0.000, 0.000) in the calculated cell's axes, and is 68% Sb p, 14% S p and 14% S s. Its inverse masses along x, y and z are -3.17, 0.71 and 0.09 per electron mass.
The relaxation and the bands in r²SCAN+rVV10 took 11624 s on 60 CPU cores (AMD EPYC).
In our DFT code, on that code's own k-mesh, r²SCAN without rVV10 gives a gap of 1.70 eV and the hybrid with 13.5% exact exchange 2.40 eV. That share is 1/ε∞, with ε∞ = 7.40 from r²SCAN's linear response for S2, since this one's own ε∞ wasn't calculated. Adding the shift gives 2.42 eV.
The density of states per eV and atom, smeared by 0.1 eV, against the energy in eV from the valence top. An orbital's share counts only what lies in the atoms' spheres. Energies with no states are left out. Columns: total, F p, S p, Sb s, Sb p, W d.
-8.0: 0.04 0.00 0.00 0.01 0.00 0.00
-7.8: 0.16 0.00 0.01 0.05 0.00 0.00
-7.6: 0.05 0.00 0.00 0.02 0.00 0.00
-7.4: 0.07 0.00 0.00 0.02 0.00 0.00
-7.2: 0.09 0.00 0.01 0.01 0.00 0.00
-7.0: 0.12 0.00 0.02 0.00 0.00 0.01
-6.8: 0.29 0.05 0.03 0.00 0.01 0.02
-6.6: 0.64 0.20 0.05 0.00 0.03 0.04
-6.4: 0.70 0.23 0.06 0.00 0.04 0.04
-6.2: 0.64 0.16 0.07 0.00 0.03 0.06
-6.0: 0.63 0.10 0.09 0.00 0.02 0.06
-5.8: 0.53 0.08 0.09 0.01 0.01 0.03
-5.6: 0.47 0.09 0.07 0.00 0.01 0.03
-5.4: 0.69 0.17 0.09 0.00 0.02 0.03
-5.2: 0.66 0.21 0.07 0.00 0.01 0.02
-5.0: 0.99 0.22 0.12 0.00 0.01 0.08
-4.8: 0.86 0.20 0.11 0.00 0.01 0.07
-4.6: 0.71 0.26 0.07 0.00 0.01 0.04
-4.4: 0.84 0.35 0.08 0.00 0.02 0.04
-4.2: 0.86 0.30 0.10 0.00 0.02 0.06
-4.0: 0.94 0.13 0.16 0.01 0.02 0.13
-3.8: 0.74 0.05 0.14 0.01 0.02 0.09
-3.6: 0.67 0.04 0.12 0.01 0.03 0.07
-3.4: 0.39 0.03 0.07 0.01 0.02 0.03
-3.2: 0.56 0.04 0.10 0.01 0.04 0.05
-3.0: 0.51 0.03 0.09 0.01 0.02 0.08
-2.8: 0.54 0.02 0.10 0.01 0.02 0.08
-2.6: 0.84 0.02 0.18 0.01 0.02 0.10
-2.4: 0.78 0.01 0.17 0.01 0.02 0.08
-2.2: 0.62 0.01 0.14 0.01 0.03 0.04
-2.0: 0.50 0.01 0.12 0.01 0.02 0.02
-1.8: 0.57 0.01 0.14 0.01 0.02 0.02
-1.6: 0.52 0.01 0.12 0.01 0.02 0.03
-1.4: 0.71 0.01 0.15 0.01 0.03 0.08
-1.2: 0.85 0.01 0.15 0.01 0.02 0.19
-1.0: 0.62 0.01 0.12 0.01 0.02 0.10
-0.8: 0.51 0.00 0.10 0.01 0.01 0.09
-0.6: 0.25 0.00 0.04 0.00 0.01 0.07
-0.4: 0.19 0.00 0.03 0.00 0.01 0.05
-0.2: 0.33 0.00 0.08 0.00 0.02 0.03
0.0: 0.12 0.00 0.03 0.00 0.01 0.01
1.6: 0.04 0.00 0.00 0.00 0.01 0.01
1.8: 0.19 0.00 0.01 0.00 0.03 0.05
2.0: 0.38 0.00 0.04 0.00 0.03 0.11
2.2: 0.56 0.00 0.06 0.00 0.05 0.17
2.4: 0.71 0.00 0.08 0.00 0.06 0.22
2.6: 0.85 0.01 0.10 0.00 0.06 0.30
2.8: 0.96 0.01 0.12 0.00 0.07 0.32
3.0: 0.84 0.01 0.10 0.01 0.08 0.25
3.2: 0.85 0.01 0.10 0.00 0.07 0.25
3.4: 0.69 0.01 0.08 0.00 0.06 0.19
3.6: 0.63 0.01 0.07 0.00 0.06 0.18
3.8: 0.62 0.02 0.07 0.00 0.08 0.14
4.0: 0.59 0.01 0.08 0.00 0.07 0.12
4.2: 0.54 0.02 0.07 0.00 0.09 0.06
4.4: 0.45 0.02 0.06 0.00 0.08 0.07
4.6: 0.64 0.02 0.09 0.00 0.09 0.13
4.8: 0.50 0.01 0.07 0.00 0.06 0.12
5.0: 0.26 0.01 0.03 0.00 0.04 0.04
5.2: 0.28 0.00 0.03 0.01 0.04 0.06
5.4: 0.28 0.01 0.03 0.01 0.04 0.04

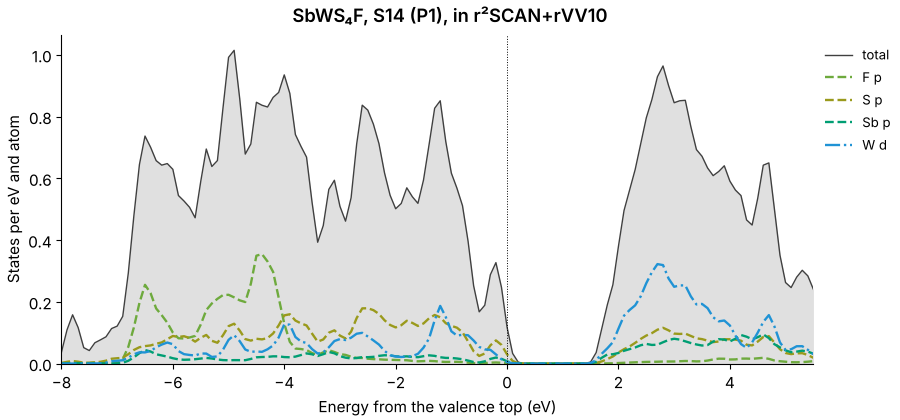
Density of states of S14, smeared by 0.1 eV. The gap on the k-mesh is 1.72 eV. The valence top has most weight on S p, and the conduction bottom on Sb p. No bands along a path were calculated for this cell of 42 atoms.

S2, an ordered state, has 42 atoms in the cell that was calculated.
Its relaxation, from the learned potential's structure, with the volume in Å³/atom, the pressure in GPa, the largest force in eV/Å and the energy in meV/atom above the last step's:
21.440 +1.20 0.754 +5.06
21.785 +0.82 0.757 +4.76
21.736 +0.27 0.246 +2.50
21.637 +0.04 0.101 +2.31
21.684 +0.02 0.030 +2.03
21.684 -0.02 0.181 +0.48
21.353 +0.35 0.179 +0.74
21.654 -0.02 0.072 +0.11
21.647 +0.09 0.042 +0.02
21.658 -0.01 0.042 0.00
21.592 +0.05 0.079 +0.20
21.614 +0.07 0.022 0.00
Relaxed:
P1; a 5.508, b 9.431, c 17.712, α 84.9, β 82.1, γ 89.8
Sb 0.913 0.842 0.541
Sb 0.517 0.135 0.383
Sb 0.835 0.313 0.610
Sb 0.300 0.075 0.717
Sb 0.052 0.373 0.276
Sb 0.442 0.607 0.453
W 0.098 0.135 0.996
W 0.597 0.635 0.997
W 0.098 0.801 0.997
W 0.597 0.301 0.997
W 0.096 0.468 0.997
W 0.597 0.968 0.997
S 0.713 0.651 0.725
S 0.398 0.241 0.606
S 0.604 0.010 0.261
S 0.342 0.696 0.716
S 0.855 0.115 0.711
S 0.498 0.333 0.282
S 0.745 0.436 0.732
S 0.997 0.580 0.359
S 0.969 0.982 0.907
S 0.470 0.150 0.907
S 0.389 0.120 0.086
S 0.890 0.285 0.087
S 0.969 0.649 0.907
S 0.390 0.787 0.086
S 0.008 0.752 0.278
S 0.357 0.867 0.634
S 0.956 0.206 0.387
S 0.635 0.796 0.270
S 0.470 0.816 0.907
S 0.969 0.317 0.907
S 0.892 0.953 0.086
S 0.391 0.454 0.087
S 0.468 0.483 0.908
S 0.890 0.620 0.087
F 0.190 0.854 0.458
F 0.922 0.048 0.536
F 0.707 0.862 0.458
F 0.164 0.594 0.535
F 0.433 0.401 0.457
F 0.647 0.587 0.536
Sb has 3 S/F at 1.94–2.54 Å; W has 6 S at 2.40–2.41 Å; S–S contacts of 2.03–2.11 Å.
By those neighbours, the Sb polyhedra share corners with one another and form isolated groups and chains; the W polyhedra share edges with one another and form sheets. All the bonds between cations and anions together form isolated groups, chains and sheets.

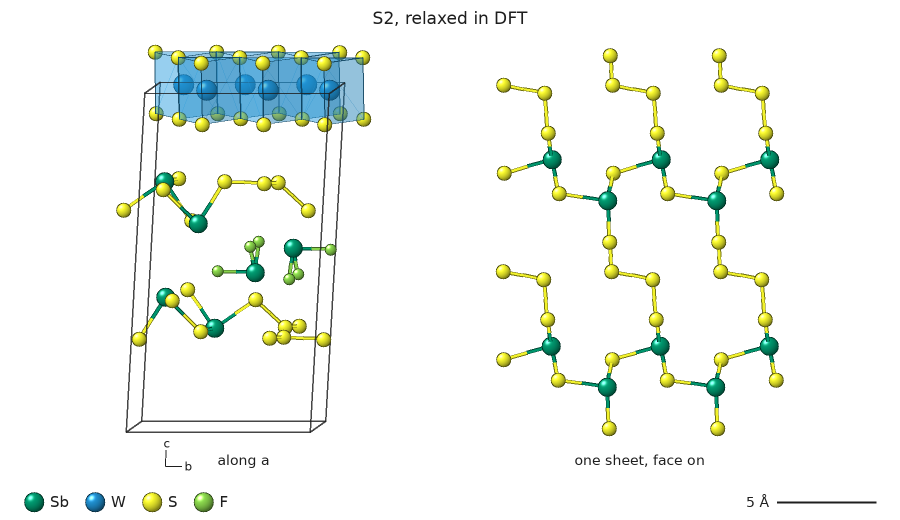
S2, relaxed in DFT, seen along a (left) and as one sheet, face on (right), with its conventional cell outlined. Polyhedra are drawn round W.

Volume 21.61 Å³/atom. Energy 0.0 meV/atom above DFT's lowest, where the learned potential had +1.8 above its own lowest of these.
On the final k-mesh, 4×3×2, the largest force is 0.020 eV/Å.
The gap is 1.77 eV, and the smallest direct one 1.85 eV.
The valence top lies at k = (0.000, 0.333, 0.500) in the calculated cell's axes, and is 65% S p, 15% Sb p, 10% W d and 5% Sb s. Its inverse masses along x, y and z are 0.61, 0.32 and 0.28 per electron mass.
The conduction bottom lies at k = (0.000, 0.000, 0.000) in the calculated cell's axes, and is 86% W d, 9% W s and 3% S p, 2-fold degenerate or nearly so. Its inverse masses along x, y and z, as a mean over those bands, are 3.17, 3.22 and 0.01 per electron mass.
The relaxation and the bands in r²SCAN+rVV10 took 10725 s on 60 CPU cores (Intel(R) Xeon(R) Processor).
In our DFT code, on that code's own k-mesh, r²SCAN without rVV10 gives a gap of 1.75 eV and the hybrid with 13.5% exact exchange 2.45 eV. That share is 1/ε∞, with ε∞ = 7.40 from r²SCAN's linear response for this state. Adding the shift gives 2.47 eV.
The bands nearest the valence top, in eV from it:
Γ: -0.95 -0.85 -0.78 -0.30 -0.24 -0.22 -0.16 -0.08 1.77 1.77 1.85 1.92 2.26 2.44 2.50 2.65
X: -0.89 -0.89 -0.73 -0.69 -0.43 -0.40 -0.04 0.02 2.05 2.19 2.28 2.41 2.44 2.49 2.50 2.57
Y: -1.10 -1.08 -0.92 -0.88 -0.79 -0.65 -0.26 -0.22 1.96 2.02 2.08 2.20 2.22 2.28 2.38 2.40
Z: -0.98 -0.87 -0.77 -0.31 -0.24 -0.22 -0.14 -0.07 1.77 1.77 1.87 1.92 2.30 2.36 2.50 2.67
R_2: -1.11 -1.09 -1.02 -0.99 -0.83 -0.70 -0.28 -0.14 1.86 1.90 1.95 1.98 2.20 2.22 2.30 2.33
T_2: -1.11 -1.09 -0.93 -0.88 -0.77 -0.69 -0.26 -0.21 2.00 2.05 2.05 2.10 2.25 2.31 2.38 2.40
U_2: -0.89 -0.88 -0.72 -0.69 -0.44 -0.39 -0.05 0.03 2.08 2.12 2.28 2.39 2.48 2.48 2.55 2.57
V_2: -1.11 -1.08 -1.02 -0.98 -0.79 -0.75 -0.27 -0.16 1.86 1.92 1.95 1.97 2.19 2.21 2.29 2.32
0.2 of the way from Γ to X: -0.95 -0.87 -0.79 -0.32 -0.28 -0.21 -0.15 -0.09 1.81 1.84 1.87 1.94 2.26 2.42 2.54 2.66
0.4 of the way from Γ to X: -0.94 -0.90 -0.80 -0.42 -0.38 -0.22 -0.11 -0.07 1.93 1.94 1.97 2.02 2.25 2.41 2.60 2.66
0.6 of the way from Γ to X: -0.94 -0.86 -0.70 -0.57 -0.49 -0.25 -0.08 -0.03 2.01 2.06 2.13 2.15 2.30 2.42 2.61 2.67
0.8 of the way from Γ to X: -0.94 -0.79 -0.74 -0.61 -0.54 -0.31 -0.05 0.01 2.04 2.14 2.24 2.31 2.39 2.44 2.58 2.63
0.2 of the way from Y to Γ: -1.00 -0.95 -0.93 -0.83 -0.68 -0.62 -0.23 -0.18 1.92 1.95 2.03 2.25 2.27 2.33 2.42 2.47
0.4 of the way from Y to Γ: -1.06 -0.84 -0.81 -0.75 -0.68 -0.49 -0.23 -0.17 2.05 2.14 2.20 2.32 2.34 2.41 2.46 2.50
0.6 of the way from Y to Γ: -1.05 -0.84 -0.78 -0.58 -0.56 -0.33 -0.21 -0.14 2.06 2.07 2.21 2.23 2.35 2.42 2.52 2.55
0.8 of the way from Y to Γ: -0.96 -0.87 -0.78 -0.38 -0.34 -0.25 -0.17 -0.10 1.90 1.91 1.92 1.97 2.30 2.47 2.49 2.65
0.2 of the way from Γ to Z: -0.95 -0.85 -0.78 -0.30 -0.24 -0.22 -0.15 -0.08 1.77 1.77 1.85 1.92 2.26 2.44 2.50 2.65
0.4 of the way from Γ to Z: -0.96 -0.86 -0.78 -0.30 -0.24 -0.22 -0.15 -0.08 1.77 1.77 1.85 1.92 2.27 2.42 2.50 2.65
0.6 of the way from Γ to Z: -0.97 -0.86 -0.78 -0.31 -0.24 -0.22 -0.14 -0.08 1.77 1.77 1.86 1.92 2.28 2.40 2.50 2.66
0.8 of the way from Γ to Z: -0.98 -0.87 -0.77 -0.31 -0.24 -0.22 -0.14 -0.08 1.77 1.77 1.87 1.92 2.29 2.37 2.50 2.66
0.2 of the way from R_2 to Γ: -1.02 -0.97 -0.93 -0.91 -0.79 -0.68 -0.24 -0.12 1.89 1.98 2.00 2.03 2.08 2.15 2.33 2.41
0.4 of the way from R_2 to Γ: -1.00 -0.95 -0.87 -0.79 -0.71 -0.59 -0.24 -0.14 2.05 2.14 2.15 2.26 2.28 2.31 2.46 2.48
0.6 of the way from R_2 to Γ: -1.00 -0.89 -0.78 -0.69 -0.59 -0.36 -0.21 -0.14 2.07 2.10 2.27 2.31 2.36 2.44 2.50 2.55
0.8 of the way from R_2 to Γ: -0.96 -0.89 -0.78 -0.41 -0.38 -0.25 -0.18 -0.11 1.92 1.94 1.97 2.00 2.29 2.44 2.54 2.63
0.2 of the way from Γ to T_2: -0.96 -0.88 -0.78 -0.38 -0.34 -0.25 -0.18 -0.10 1.90 1.91 1.92 1.97 2.30 2.47 2.48 2.65
0.4 of the way from Γ to T_2: -1.05 -0.84 -0.79 -0.58 -0.56 -0.32 -0.21 -0.15 2.06 2.07 2.21 2.23 2.36 2.41 2.53 2.54
0.6 of the way from Γ to T_2: -1.04 -0.83 -0.81 -0.75 -0.72 -0.47 -0.22 -0.18 2.05 2.12 2.23 2.31 2.35 2.41 2.44 2.50
0.8 of the way from Γ to T_2: -0.99 -0.96 -0.91 -0.83 -0.71 -0.61 -0.22 -0.18 1.93 1.94 2.08 2.19 2.27 2.34 2.42 2.46
0.2 of the way from U_2 to Γ: -0.97 -0.79 -0.74 -0.61 -0.54 -0.31 -0.07 0.02 2.06 2.10 2.25 2.31 2.37 2.49 2.59 2.63
0.4 of the way from U_2 to Γ: -0.96 -0.86 -0.70 -0.57 -0.49 -0.25 -0.10 -0.02 2.01 2.04 2.13 2.15 2.32 2.42 2.59 2.69
0.6 of the way from U_2 to Γ: -0.95 -0.90 -0.80 -0.42 -0.38 -0.23 -0.11 -0.07 1.93 1.95 1.97 2.01 2.28 2.40 2.61 2.64
0.8 of the way from U_2 to Γ: -0.96 -0.87 -0.79 -0.33 -0.28 -0.22 -0.13 -0.09 1.81 1.84 1.87 1.94 2.26 2.42 2.55 2.64
0.2 of the way from Γ to V_2: -0.97 -0.90 -0.81 -0.41 -0.38 -0.25 -0.14 -0.11 1.93 1.96 1.96 1.99 2.31 2.44 2.54 2.65
0.4 of the way from Γ to V_2: -0.99 -0.93 -0.83 -0.70 -0.60 -0.34 -0.17 -0.12 2.06 2.13 2.28 2.31 2.38 2.46 2.48 2.57
0.6 of the way from Γ to V_2: -0.93 -0.91 -0.85 -0.79 -0.71 -0.54 -0.24 -0.17 2.06 2.11 2.18 2.26 2.32 2.43 2.45 2.52
0.8 of the way from Γ to V_2: -1.03 -0.97 -0.87 -0.83 -0.71 -0.65 -0.27 -0.17 1.89 1.97 2.00 2.08 2.16 2.19 2.31 2.36
The density of states per eV and atom, smeared by 0.1 eV, against the energy in eV from the valence top. An orbital's share counts only what lies in the atoms' spheres. Energies with no states are left out. Columns: total, F p, S p, Sb p, W d.
-8.0: 0.06 0.00 0.00 0.00 0.00
-7.8: 0.15 0.00 0.01 0.00 0.00
-7.6: 0.03 0.00 0.00 0.00 0.00
-7.4: 0.03 0.00 0.00 0.00 0.00
-7.2: 0.08 0.00 0.01 0.00 0.00
-7.0: 0.13 0.00 0.02 0.00 0.01
-6.8: 0.18 0.02 0.02 0.00 0.01
-6.6: 0.56 0.15 0.05 0.03 0.03
-6.4: 0.75 0.27 0.06 0.05 0.04
-6.2: 0.65 0.17 0.07 0.03 0.06
-6.0: 0.68 0.12 0.09 0.02 0.07
-5.8: 0.53 0.07 0.09 0.01 0.04
-5.6: 0.41 0.08 0.06 0.01 0.03
-5.4: 0.63 0.15 0.09 0.02 0.03
-5.2: 0.66 0.20 0.07 0.02 0.02
-5.0: 0.93 0.24 0.11 0.01 0.06
-4.8: 0.99 0.22 0.12 0.01 0.09
-4.6: 0.73 0.24 0.08 0.01 0.04
-4.4: 0.85 0.37 0.08 0.02 0.04
-4.2: 0.85 0.32 0.09 0.02 0.05
-4.0: 0.86 0.14 0.14 0.02 0.10
-3.8: 0.85 0.06 0.16 0.03 0.11
-3.6: 0.69 0.04 0.13 0.03 0.07
-3.4: 0.45 0.03 0.08 0.03 0.04
-3.2: 0.41 0.03 0.07 0.02 0.04
-3.0: 0.59 0.04 0.11 0.03 0.08
-2.8: 0.54 0.03 0.10 0.03 0.08
-2.6: 0.70 0.01 0.15 0.01 0.10
-2.4: 0.85 0.01 0.19 0.02 0.08
-2.2: 0.74 0.02 0.17 0.03 0.06
-2.0: 0.50 0.01 0.11 0.02 0.02
-1.8: 0.58 0.01 0.14 0.03 0.02
-1.6: 0.54 0.01 0.13 0.02 0.03
-1.4: 0.63 0.01 0.14 0.03 0.06
-1.2: 0.81 0.01 0.15 0.02 0.17
-1.0: 0.69 0.01 0.13 0.02 0.13
-0.8: 0.52 0.01 0.10 0.02 0.09
-0.6: 0.26 0.00 0.04 0.00 0.09
-0.4: 0.17 0.00 0.03 0.01 0.05
-0.2: 0.37 0.00 0.08 0.02 0.04
0.0: 0.13 0.00 0.03 0.01 0.01
0.2: 0.01 0.00 0.00 0.00 0.00
1.6: 0.01 0.00 0.00 0.00 0.01
1.8: 0.10 0.00 0.01 0.00 0.04
2.0: 0.33 0.00 0.04 0.03 0.09
2.2: 0.61 0.00 0.06 0.06 0.16
2.4: 0.73 0.00 0.08 0.07 0.21
2.6: 0.84 0.00 0.10 0.07 0.28
2.8: 1.00 0.01 0.12 0.07 0.34
3.0: 0.76 0.01 0.09 0.06 0.24
3.2: 0.82 0.01 0.09 0.06 0.26
3.4: 0.75 0.01 0.09 0.07 0.20
3.6: 0.72 0.01 0.08 0.07 0.19
3.8: 0.62 0.01 0.07 0.08 0.15
4.0: 0.57 0.01 0.07 0.06 0.13
4.2: 0.51 0.01 0.07 0.07 0.08
4.4: 0.43 0.02 0.05 0.08 0.06
4.6: 0.56 0.02 0.07 0.09 0.11
4.8: 0.58 0.01 0.08 0.06 0.15
5.0: 0.37 0.01 0.05 0.07 0.05
5.2: 0.33 0.01 0.04 0.06 0.06
5.4: 0.24 0.01 0.02 0.03 0.06
5.6: 0.25 0.01 0.02 0.04 0.02
5.8: 0.26 0.01 0.02 0.04 0.02
6.0: 0.13 0.01 0.01 0.02 0.01
6.2: 0.16 0.01 0.01 0.02 0.01
6.4: 0.23 0.01 0.01 0.01 0.01
6.6: 0.25 0.01 0.01 0.01 0.01
6.8: 0.31 0.00 0.02 0.01 0.01
7.0: 0.40 0.00 0.02 0.01 0.01
7.2: 0.45 0.01 0.02 0.01 0.01
7.4: 0.50 0.01 0.02 0.01 0.01
7.6: 0.49 0.01 0.02 0.01 0.01
7.8: 0.55 0.01 0.02 0.01 0.01
8.0: 0.58 0.01 0.03 0.01 0.01
8.2: 0.58 0.01 0.03 0.01 0.02
8.4: 0.65 0.01 0.03 0.01 0.02
8.6: 0.54 0.00 0.03 0.01 0.02
8.8: 0.58 0.00 0.03 0.01 0.02
9.0: 0.56 0.01 0.03 0.01 0.02
9.2: 0.58 0.01 0.03 0.02 0.02
9.4: 0.64 0.01 0.03 0.02 0.02
9.6: 0.62 0.01 0.03 0.01 0.02

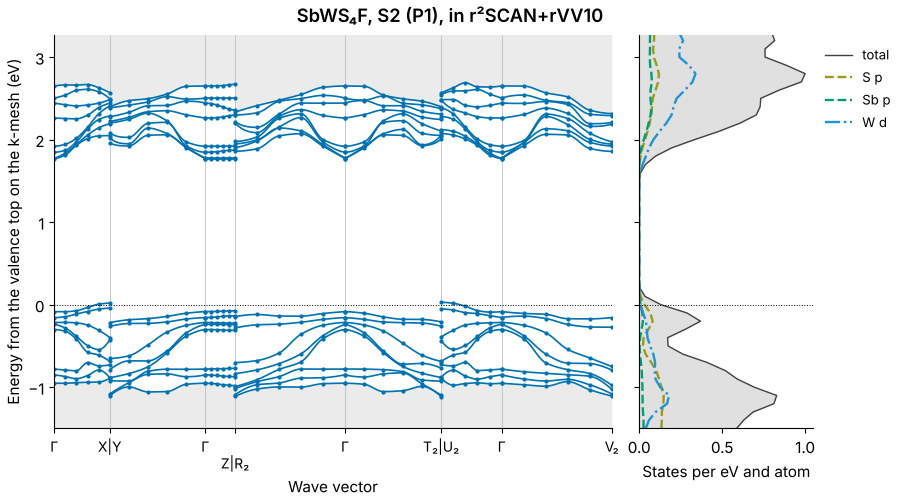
Bands and density of states of S2, in its cell of 42 atoms. The gap is 1.77 eV on the k-mesh, which misses an edge, and 1.74 eV along this path. On the mesh the valence top has most weight on S p, and the conduction bottom on W d. Dots are calculated levels and lines join them in order of energy; only 16 bands round the valence top were kept, and any others lie in the grey areas.

S27, an ordered state, has 42 atoms in the cell that was calculated.
Relaxed:
P1; a 5.495, b 9.455, c 17.773, α 84.9, β 89.9, γ 89.7
Sb 0.510 0.058 0.468
Sb 0.951 0.313 0.620
Sb 0.313 0.558 0.393
Sb 0.864 0.390 0.275
Sb 0.551 0.506 0.734
Sb 0.991 0.795 0.561
W 0.549 0.794 0.008
W 0.049 0.294 0.008
W 0.549 0.461 0.007
W 0.049 0.960 0.009
W 0.549 0.127 0.009
W 0.050 0.627 0.008
S 0.724 0.136 0.299
S 0.963 0.398 0.408
S 0.934 0.154 0.742
S 0.164 0.896 0.275
S 0.447 0.482 0.270
S 0.007 0.485 0.715
S 0.000 0.712 0.321
S 0.504 0.746 0.661
S 0.717 0.612 0.096
S 0.216 0.778 0.097
S 0.216 0.809 0.920
S 0.716 0.976 0.920
S 0.716 0.280 0.096
S 0.216 0.475 0.919
S 0.558 0.881 0.744
S 0.057 0.054 0.339
S 0.504 0.390 0.619
S 0.928 0.941 0.737
S 0.216 0.445 0.095
S 0.716 0.945 0.097
S 0.717 0.643 0.919
S 0.218 0.141 0.920
S 0.215 0.113 0.097
S 0.716 0.308 0.919
F 0.341 0.036 0.565
F 0.480 0.262 0.471
F 0.816 0.067 0.526
F 0.203 0.834 0.474
F 0.021 0.597 0.540
F 0.713 0.807 0.492
Sb has 3 S/F at 1.94–2.56 Å (uncounted ones from 2.61); W has 6 S at 2.39–2.41 Å; S–S contacts of 2.03–2.11 Å.
By those neighbours, the Sb polyhedra share corners and edges with one another and form isolated groups and chains; the W polyhedra share edges with one another and form sheets. All the bonds between cations and anions together form isolated groups, chains and sheets.
Volume 21.90 Å³/atom. Energy +3.7 meV/atom above DFT's lowest, where the learned potential had +3.7 above its own lowest of these.
On the final k-mesh, 4×3×2, the largest force is 0.032 eV/Å.
The gap is 1.76 eV, and direct to within rounding.
The valence top lies at k = (0.500, 0.000, 0.000) in the calculated cell's axes, and is 70% S p, 13% Sb p, 9% Sb s and 4% F p. Its inverse masses along x, y and z are 0.94, 0.65 and 0.00 per electron mass.
The conduction bottom lies at k = (0.500, 0.000, 0.500) in the calculated cell's axes, and is 66% Sb p, 14% S p, 14% S s and 4% W d. Its inverse masses along x, y and z are -2.31, 0.80 and 0.01 per electron mass.
The relaxation and the bands in r²SCAN+rVV10 took 3491 s on 60 CPU cores (AMD EPYC).
In our DFT code, on that code's own k-mesh, r²SCAN without rVV10 gives a gap of 1.76 eV and the hybrid with 13.5% exact exchange 2.46 eV. That share is 1/ε∞, with ε∞ = 7.40 from r²SCAN's linear response for S2, since this one's own ε∞ wasn't calculated. Adding the shift gives 2.46 eV.

S3, an ordered state, has 42 atoms in the cell that was calculated.
Its relaxation, from the learned potential's structure, with the volume in Å³/atom, the pressure in GPa, the largest force in eV/Å and the energy in meV/atom above the last step's:
21.530 +1.20 0.774 +4.81
21.860 +0.88 0.766 +4.40
21.836 +0.20 0.214 +2.32
21.814 +0.02 0.048 +2.19
21.821 +0.01 0.041 +2.13
21.817 +0.05 0.018 +2.12
21.817 +0.02 0.206 +0.16
22.142 -0.26 0.210 +0.50
21.803 +0.04 0.034 0.00
Relaxed:
P1; a 5.493, b 9.460, c 17.703, α 88.7, β 84.7, γ 89.8
Sb 0.016 0.305 0.526
Sb 0.508 0.573 0.380
Sb 0.950 0.716 0.600
Sb 0.411 0.471 0.709
Sb 0.173 0.808 0.266
Sb 0.572 0.005 0.445
W 0.111 0.971 0.992
W 0.612 0.471 0.992
W 0.111 0.638 0.992
W 0.612 0.138 0.992
W 0.112 0.305 0.993
W 0.611 0.805 0.992
S 0.582 0.253 0.642
S 0.327 0.565 0.584
S 0.571 0.443 0.258
S 0.839 0.977 0.735
S 0.791 0.599 0.721
S 0.612 0.775 0.289
S 0.149 0.894 0.676
S 0.110 0.027 0.343
S 0.971 0.808 0.903
S 0.470 0.976 0.903
S 0.419 0.968 0.081
S 0.918 0.134 0.081
S 0.971 0.475 0.903
S 0.418 0.635 0.081
S 0.200 0.175 0.258
S 0.835 0.191 0.720
S 0.067 0.649 0.372
S 0.566 0.229 0.272
S 0.469 0.642 0.903
S 0.973 0.142 0.904
S 0.916 0.801 0.081
S 0.419 0.301 0.081
S 0.471 0.309 0.903
S 0.918 0.468 0.081
F 0.231 0.356 0.435
F 0.846 0.485 0.515
F 0.790 0.236 0.455
F 0.315 0.102 0.508
F 0.413 0.828 0.481
F 0.762 0.988 0.533
Sb has 3 S/F at 1.95–2.54 Å (uncounted ones from 2.51); W has 6 S at 2.40–2.41 Å; S–S contacts of 2.03–2.12 Å.
By those neighbours, the Sb polyhedra share corners and edges with one another and form isolated groups and chains; the W polyhedra share edges with one another and form sheets. All the bonds between cations and anions together form isolated groups, chains and sheets.

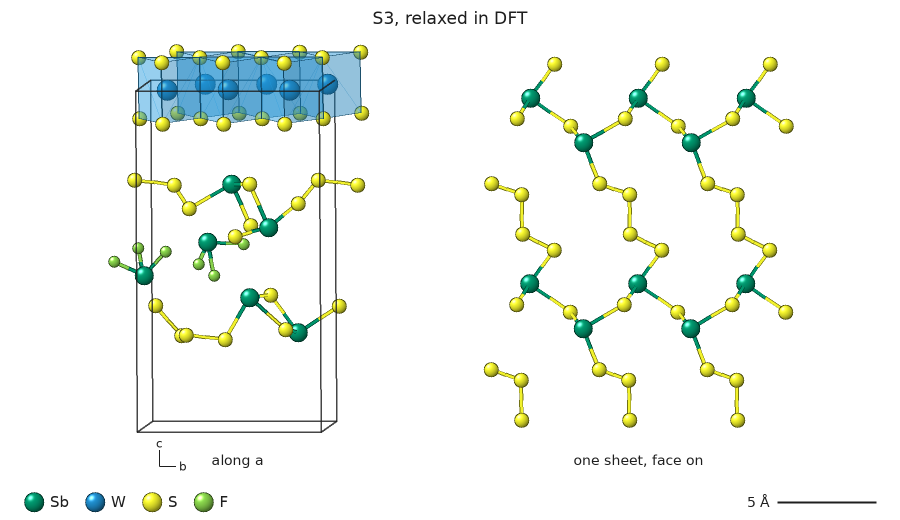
S3, relaxed in DFT, seen along a (left) and as one sheet, face on (right), with its conventional cell outlined. Polyhedra are drawn round W.

Volume 21.80 Å³/atom. Energy +2.3 meV/atom above DFT's lowest, where the learned potential had +2.2 above its own lowest of these.
On the final k-mesh, 4×3×2, the largest force is 0.025 eV/Å.
The gap is 1.62 eV, and the smallest direct one 1.69 eV.
The valence top lies at k = (0.000, 0.333, 0.500) in the calculated cell's axes, and is 64% S p, 16% Sb p, 7% W d, 6% Sb s and 4% F p. Its inverse masses along x, y and z are 0.46, 0.51 and 0.09 per electron mass.
The conduction bottom lies at k = (0.000, 0.000, 0.500) in the calculated cell's axes, and is 81% W d, 8% W s and 6% S p, 2-fold degenerate or nearly so. Its inverse masses along x, y and z, as a mean over those bands, are 2.47, 2.04 and 0.08 per electron mass.
The relaxation and the bands in r²SCAN+rVV10 took 10125 s on 60 CPU cores (Intel(R) Xeon(R) Processor).
In our DFT code, on that code's own k-mesh, r²SCAN without rVV10 gives a gap of 1.58 eV and the hybrid with 13.5% exact exchange 2.27 eV. That share is 1/ε∞, with ε∞ = 7.40 from r²SCAN's linear response for S2, since this one's own ε∞ wasn't calculated. Adding the shift gives 2.32 eV.
The density of states per eV and atom, smeared by 0.1 eV, against the energy in eV from the valence top. An orbital's share counts only what lies in the atoms' spheres. Energies with no states are left out. Columns: total, F p, S p, Sb p, W d.
-8.0: 0.10 0.00 0.00 0.00 0.00
-7.8: 0.11 0.00 0.01 0.00 0.00
-7.6: 0.08 0.00 0.00 0.00 0.00
-7.4: 0.06 0.00 0.00 0.00 0.00
-7.2: 0.10 0.00 0.01 0.00 0.01
-7.0: 0.14 0.01 0.02 0.00 0.01
-6.8: 0.48 0.13 0.04 0.02 0.03
-6.6: 0.54 0.14 0.05 0.03 0.04
-6.4: 0.60 0.14 0.07 0.02 0.05
-6.2: 0.67 0.13 0.09 0.02 0.07
-6.0: 0.53 0.08 0.08 0.01 0.05
-5.8: 0.49 0.12 0.06 0.02 0.03
-5.6: 0.56 0.14 0.07 0.02 0.03
-5.4: 0.63 0.19 0.07 0.02 0.02
-5.2: 0.80 0.20 0.09 0.02 0.04
-5.0: 1.06 0.23 0.13 0.01 0.09
-4.8: 0.79 0.19 0.10 0.01 0.06
-4.6: 0.69 0.25 0.07 0.02 0.03
-4.4: 0.83 0.34 0.08 0.02 0.05
-4.2: 0.84 0.25 0.11 0.02 0.07
-4.0: 1.01 0.16 0.16 0.02 0.13
-3.8: 0.74 0.08 0.13 0.03 0.08
-3.6: 0.57 0.05 0.10 0.03 0.05
-3.4: 0.47 0.03 0.08 0.03 0.04
-3.2: 0.60 0.04 0.11 0.04 0.07
-3.0: 0.52 0.03 0.09 0.03 0.07
-2.8: 0.67 0.02 0.14 0.02 0.09
-2.6: 0.80 0.01 0.17 0.02 0.09
-2.4: 0.67 0.01 0.15 0.02 0.06
-2.2: 0.51 0.01 0.12 0.02 0.03
-2.0: 0.64 0.02 0.15 0.03 0.02
-1.8: 0.56 0.01 0.13 0.02 0.02
-1.6: 0.54 0.01 0.12 0.02 0.05
-1.4: 0.79 0.01 0.15 0.02 0.13
-1.2: 0.75 0.01 0.13 0.02 0.17
-1.0: 0.49 0.01 0.09 0.01 0.09
-0.8: 0.50 0.00 0.10 0.02 0.09
-0.6: 0.37 0.00 0.08 0.01 0.06
-0.4: 0.22 0.00 0.04 0.01 0.05
-0.2: 0.14 0.00 0.03 0.01 0.01
0.0: 0.10 0.00 0.03 0.01 0.00
0.2: 0.01 0.00 0.00 0.00 0.00
1.6: 0.09 0.00 0.01 0.01 0.03
1.8: 0.27 0.00 0.03 0.02 0.07
2.0: 0.45 0.00 0.04 0.04 0.14
2.2: 0.61 0.00 0.06 0.05 0.21
2.4: 0.76 0.00 0.08 0.05 0.26
2.6: 0.91 0.01 0.10 0.06 0.31
2.8: 0.85 0.01 0.10 0.07 0.28
3.0: 0.76 0.01 0.07 0.07 0.26
3.2: 0.84 0.01 0.09 0.09 0.23
3.4: 0.76 0.01 0.09 0.07 0.20
3.6: 0.66 0.01 0.08 0.07 0.14
3.8: 0.65 0.01 0.09 0.08 0.13
4.0: 0.51 0.01 0.08 0.06 0.10
4.2: 0.42 0.01 0.06 0.07 0.05
4.4: 0.56 0.01 0.08 0.09 0.10
4.6: 0.68 0.02 0.09 0.09 0.15
4.8: 0.47 0.02 0.06 0.08 0.08
5.0: 0.27 0.01 0.03 0.05 0.04
5.2: 0.25 0.01 0.03 0.03 0.06
5.4: 0.20 0.00 0.02 0.02 0.03
5.6: 0.19 0.01 0.01 0.02 0.01
5.8: 0.18 0.02 0.01 0.03 0.01
6.0: 0.09 0.01 0.01 0.01 0.01

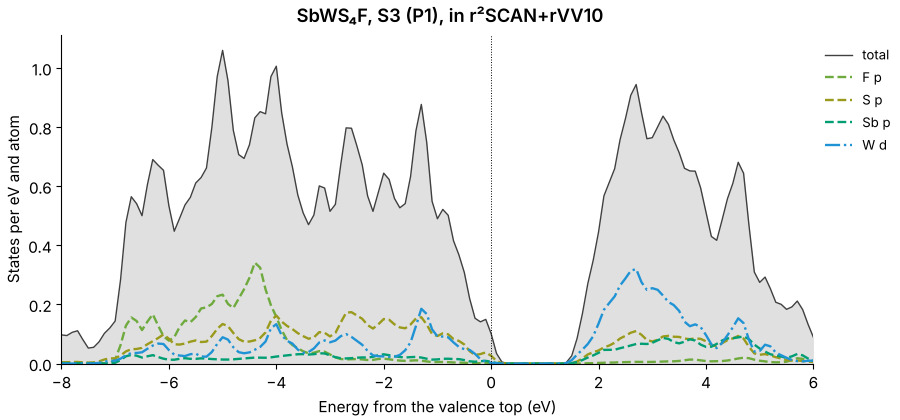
Density of states of S3, smeared by 0.1 eV. The gap on the k-mesh is 1.62 eV. The valence top has most weight on S p, and the conduction bottom on W d. No bands along a path were calculated for this cell of 42 atoms.

S35, an ordered state, has 42 atoms in the cell that was calculated.
The relaxation didn't finish. Its last structure:
P1; a 5.467, b 9.462, c 18.247, α 88.2, β 85.1, γ 89.4
Sb 0.499 0.663 0.481
Sb 0.010 0.382 0.640
Sb 0.654 0.281 0.379
Sb 0.117 0.516 0.275
Sb 0.538 0.145 0.745
Sb 0.071 0.992 0.540
W 0.995 0.988 0.011
W 0.496 0.488 0.010
W 0.996 0.321 0.010
W 0.496 0.821 0.010
W 0.996 0.655 0.010
W 0.495 0.155 0.011
S 0.239 0.757 0.307
S 0.531 0.415 0.269
S 0.805 0.670 0.762
S 0.812 0.989 0.262
S 0.972 0.455 0.404
S 0.132 0.259 0.752
S 0.980 0.165 0.298
S 0.394 0.913 0.706
S 0.804 0.151 0.097
S 0.305 0.983 0.098
S 0.353 0.994 0.925
S 0.854 0.828 0.924
S 0.805 0.484 0.096
S 0.355 0.326 0.924
S 0.665 0.494 0.717
S 0.883 0.828 0.334
S 0.696 0.207 0.617
S 0.751 0.833 0.689
S 0.304 0.317 0.097
S 0.804 0.815 0.097
S 0.853 0.159 0.925
S 0.354 0.660 0.924
S 0.305 0.649 0.096
S 0.855 0.493 0.923
F 0.778 0.760 0.514
F 0.587 0.492 0.534
F 0.293 0.709 0.569
F 0.870 0.057 0.464
F 0.234 0.173 0.533
F 0.321 0.921 0.465
Sb has 3 S/F at 1.93–2.50 Å; W has 6 S at 2.39–2.41 Å; S–S contacts of 2.04–2.09 Å.
By those neighbours, the Sb polyhedra share corners with one another and form isolated groups and chains; the W polyhedra share edges with one another and form sheets. All the bonds between cations and anions together form isolated groups, chains and sheets.
Volume 22.38 Å³/atom. Energy +6.2 meV/atom above DFT's lowest, where the learned potential had +4.1 above its own lowest of these.
On the final k-mesh, 4×3×2, the largest force is 0.043 eV/Å.
The gap is 1.87 eV, and the smallest direct one 1.89 eV.
The valence top lies at k = (0.500, 0.000, 0.500) in the calculated cell's axes, and is 73% S p, 13% Sb p and 7% Sb s. Its inverse masses along x, y and z are 1.00, 0.43 and 0.03 per electron mass.
The conduction bottom lies at k = (0.000, 0.000, 0.500) in the calculated cell's axes, and is 59% W d, 18% S p, 14% Sb p and 3% S s. Its inverse masses along x, y and z are 1.23, 1.18 and 1.26 per electron mass.
The relaxation and the bands in r²SCAN+rVV10 took 6315 s on 60 CPU cores (Intel(R) Xeon(R) Processor).
In our DFT code, on that code's own k-mesh, r²SCAN without rVV10 gives a gap of 1.92 eV and the hybrid with 13.5% exact exchange 2.55 eV. That share is 1/ε∞, with ε∞ = 7.40 from r²SCAN's linear response for S2, since this one's own ε∞ wasn't calculated. Adding the shift gives 2.50 eV.

S4, an ordered state, has 42 atoms in the cell that was calculated.
Its relaxation, from the learned potential's structure, with the volume in Å³/atom, the pressure in GPa, the largest force in eV/Å and the energy in meV/atom above the last step's:
21.537 +1.20 0.781 +4.80
21.861 +0.88 0.779 +4.46
21.794 +0.23 0.155 +2.30
21.803 +0.05 0.047 +2.19
21.807 +0.03 0.025 +2.14
21.807 -0.01 0.209 +0.14
22.135 -0.32 0.211 +0.48
21.787 +0.14 0.082 0.00
21.867 +0.09 0.120 +0.09
21.869 +0.01 0.018 0.00
Relaxed:
P1; a 5.494, b 9.461, c 17.955, α 98.8, β 95.2, γ 90.2
Sb 0.037 0.753 0.466
Sb 0.529 0.536 0.615
Sb 0.970 0.319 0.393
Sb 0.432 0.528 0.285
Sb 0.188 0.339 0.727
Sb 0.590 0.081 0.547
W 0.131 0.934 0.002
W 0.631 0.434 0.002
W 0.131 0.267 0.001
W 0.632 0.767 0.002
W 0.132 0.601 0.001
W 0.632 0.101 0.002
S 0.603 0.768 0.352
S 0.347 0.474 0.409
S 0.587 0.708 0.737
S 0.859 0.012 0.259
S 0.812 0.396 0.272
S 0.629 0.364 0.706
S 0.169 0.115 0.317
S 0.129 0.095 0.651
S 0.991 0.127 0.090
S 0.490 0.960 0.091
S 0.439 0.908 0.914
S 0.939 0.742 0.913
S 0.991 0.460 0.090
S 0.439 0.241 0.913
S 0.216 0.975 0.735
S 0.855 0.804 0.274
S 0.086 0.463 0.621
S 0.582 0.916 0.722
S 0.489 0.293 0.090
S 0.993 0.793 0.090
S 0.938 0.075 0.913
S 0.439 0.575 0.913
S 0.490 0.626 0.090
S 0.937 0.409 0.913
F 0.252 0.733 0.558
F 0.865 0.578 0.479
F 0.813 0.848 0.538
F 0.330 0.965 0.486
F 0.430 0.247 0.513
F 0.776 0.069 0.459
Sb has 3 S/F at 1.95–2.54 Å (uncounted ones from 2.52); W has 6 S at 2.40–2.41 Å; S–S contacts of 2.03–2.12 Å.
By those neighbours, the Sb polyhedra share corners and edges with one another and form isolated groups and chains; the W polyhedra share edges with one another and form sheets. All the bonds between cations and anions together form isolated groups, chains and sheets.

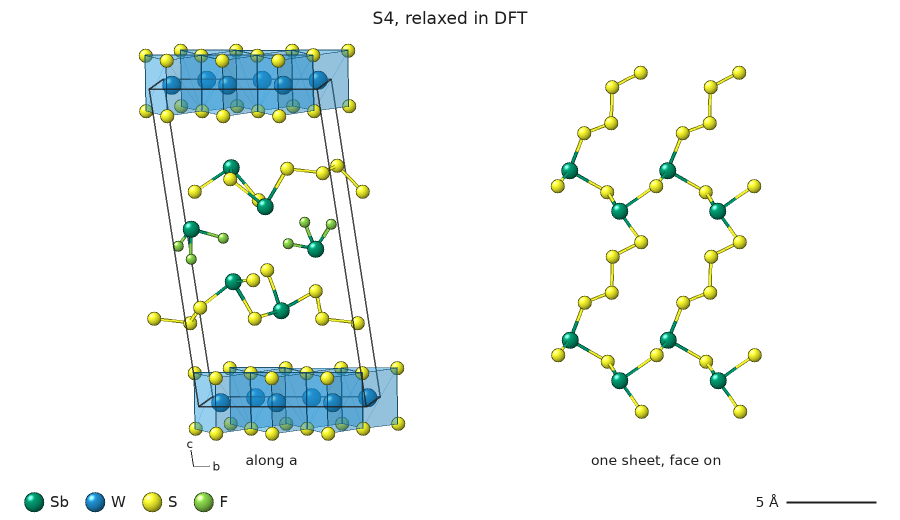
S4, relaxed in DFT, seen along a (left) and as one sheet, face on (right), with its conventional cell outlined. Polyhedra are drawn round W.

Volume 21.87 Å³/atom. Energy +2.3 meV/atom above DFT's lowest, where the learned potential had +2.2 above its own lowest of these.
On the final k-mesh, 4×3×2, the largest force is 0.030 eV/Å.
The gap is 1.63 eV, and the smallest direct one 1.70 eV.
The valence top lies at k = (0.000, 0.333, 0.000) in the calculated cell's axes, and is 65% S p, 16% Sb p, 7% W d, 6% Sb s and 3% F p. Its inverse masses along x, y and z are 0.47, 0.54 and 0.07 per electron mass.
The conduction bottom lies at k = (0.000, 0.000, 0.500) in the calculated cell's axes, and is 84% W d, 9% W s and 4% S p, 2-fold degenerate or nearly so. Its inverse masses along x, y and z, as a mean over those bands, are 2.73, 2.37 and 0.01 per electron mass.
The relaxation and the bands in r²SCAN+rVV10 took 7697 s on 60 CPU cores (Intel(R) Xeon(R) Processor).
In our DFT code, on that code's own k-mesh, r²SCAN without rVV10 gives a gap of 1.59 eV and the hybrid with 13.5% exact exchange 2.28 eV. That share is 1/ε∞, with ε∞ = 7.40 from r²SCAN's linear response for S2, since this one's own ε∞ wasn't calculated. Adding the shift gives 2.33 eV.
The density of states per eV and atom, smeared by 0.1 eV, against the energy in eV from the valence top. An orbital's share counts only what lies in the atoms' spheres. Energies with no states are left out. Columns: total, F p, S p, Sb p, W d.
-8.0: 0.10 0.00 0.00 0.00 0.00
-7.8: 0.10 0.00 0.01 0.00 0.00
-7.6: 0.08 0.00 0.00 0.00 0.00
-7.4: 0.05 0.00 0.00 0.00 0.00
-7.2: 0.10 0.00 0.01 0.00 0.01
-7.0: 0.15 0.02 0.02 0.00 0.01
-6.8: 0.47 0.13 0.04 0.03 0.03
-6.6: 0.54 0.14 0.05 0.03 0.04
-6.4: 0.59 0.14 0.06 0.02 0.05
-6.2: 0.67 0.13 0.09 0.02 0.07
-6.0: 0.55 0.08 0.09 0.01 0.05
-5.8: 0.49 0.12 0.06 0.02 0.03
-5.6: 0.55 0.14 0.07 0.02 0.03
-5.4: 0.64 0.19 0.07 0.02 0.03
-5.2: 0.79 0.21 0.09 0.02 0.04
-5.0: 1.06 0.23 0.13 0.01 0.09
-4.8: 0.81 0.19 0.11 0.01 0.06
-4.6: 0.70 0.25 0.07 0.02 0.04
-4.4: 0.83 0.35 0.08 0.02 0.05
-4.2: 0.82 0.25 0.10 0.02 0.07
-4.0: 1.01 0.15 0.16 0.02 0.14
-3.8: 0.75 0.08 0.13 0.03 0.08
-3.6: 0.58 0.05 0.11 0.03 0.05
-3.4: 0.46 0.03 0.08 0.03 0.04
-3.2: 0.60 0.04 0.11 0.04 0.07
-3.0: 0.52 0.03 0.09 0.03 0.07
-2.8: 0.65 0.02 0.13 0.02 0.09
-2.6: 0.81 0.01 0.18 0.02 0.09
-2.4: 0.68 0.01 0.15 0.02 0.07
-2.2: 0.53 0.01 0.12 0.02 0.03
-2.0: 0.62 0.02 0.14 0.03 0.02
-1.8: 0.57 0.01 0.14 0.02 0.02
-1.6: 0.55 0.01 0.12 0.02 0.04
-1.4: 0.78 0.01 0.15 0.02 0.12
-1.2: 0.76 0.01 0.13 0.02 0.17
-1.0: 0.48 0.00 0.09 0.01 0.09
-0.8: 0.52 0.00 0.10 0.02 0.09
-0.6: 0.37 0.00 0.08 0.02 0.06
-0.4: 0.22 0.00 0.04 0.01 0.05
-0.2: 0.14 0.00 0.03 0.01 0.02
0.0: 0.10 0.00 0.03 0.01 0.00
0.2: 0.01 0.00 0.00 0.00 0.00
1.6: 0.08 0.00 0.01 0.00 0.03
1.8: 0.27 0.00 0.03 0.02 0.06
2.0: 0.43 0.00 0.04 0.04 0.13
2.2: 0.59 0.00 0.06 0.04 0.20
2.4: 0.77 0.00 0.09 0.05 0.27
2.6: 0.90 0.01 0.10 0.06 0.31
2.8: 0.85 0.01 0.10 0.07 0.28
3.0: 0.78 0.01 0.08 0.07 0.26
3.2: 0.83 0.01 0.09 0.09 0.23
3.4: 0.76 0.01 0.09 0.07 0.20
3.6: 0.67 0.01 0.09 0.07 0.15
3.8: 0.65 0.01 0.08 0.08 0.13
4.0: 0.52 0.01 0.08 0.06 0.10
4.2: 0.41 0.01 0.06 0.07 0.05
4.4: 0.56 0.01 0.08 0.09 0.10
4.6: 0.68 0.02 0.09 0.09 0.16
4.8: 0.48 0.02 0.06 0.08 0.08
5.0: 0.27 0.01 0.03 0.05 0.04
5.2: 0.25 0.00 0.03 0.03 0.06
5.4: 0.22 0.00 0.02 0.03 0.03
5.6: 0.20 0.01 0.01 0.03 0.01
5.8: 0.19 0.02 0.01 0.03 0.01

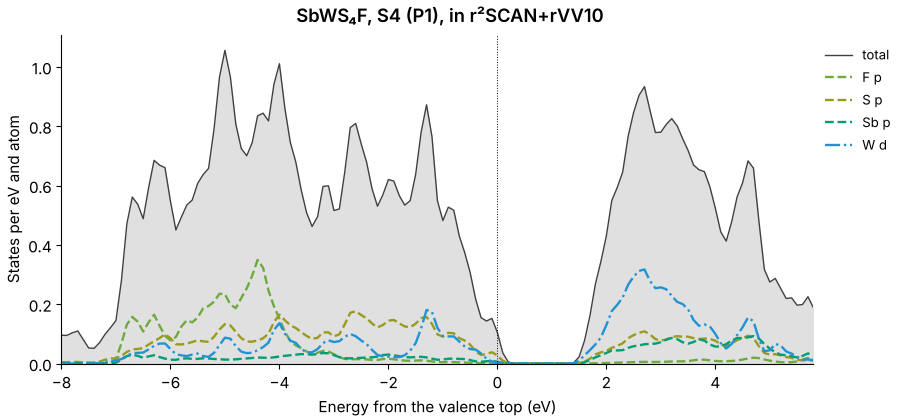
Density of states of S4, smeared by 0.1 eV. The gap on the k-mesh is 1.63 eV. The valence top has most weight on S p, and the conduction bottom on W d. No bands along a path were calculated for this cell of 42 atoms.

S5, an ordered state, has 42 atoms in the cell that was calculated.
Its relaxation, from the learned potential's structure, with the volume in Å³/atom, the pressure in GPa, the largest force in eV/Å and the energy in meV/atom above the last step's:
21.865 +1.18 0.796 +4.15
22.207 +0.84 0.782 +3.85
22.091 +0.28 0.184 +1.72
22.009 +0.03 0.128 +1.66
22.048 +0.03 0.038 +1.48
22.048 +0.01 0.151 +0.17
22.382 -0.28 0.152 +0.42
22.071 +0.06 0.036 0.00
Relaxed:
P1; a 5.482, b 9.439, c 18.210, α 96.5, β 98.0, γ 90.3
Sb 0.657 0.241 0.468
Sb 0.086 0.556 0.629
Sb 0.424 0.633 0.395
Sb 0.999 0.424 0.270
Sb 0.634 0.826 0.732
Sb 0.111 0.945 0.550
W 0.855 0.081 0.013
W 0.356 0.581 0.012
W 0.856 0.748 0.012
W 0.356 0.248 0.012
W 0.856 0.415 0.012
W 0.355 0.915 0.012
S 0.912 0.164 0.275
S 0.994 0.535 0.399
S 0.101 0.308 0.761
S 0.428 0.971 0.308
S 0.451 0.414 0.306
S 0.020 0.697 0.748
S 0.316 0.762 0.281
S 0.769 0.024 0.662
S 0.063 0.934 0.100
S 0.561 0.101 0.100
S 0.482 0.062 0.924
S 0.981 0.229 0.925
S 0.063 0.601 0.100
S 0.482 0.729 0.924
S 0.355 0.394 0.703
S 0.159 0.088 0.355
S 0.454 0.700 0.611
S 0.088 0.092 0.738
S 0.563 0.768 0.100
S 0.064 0.267 0.099
S 0.981 0.896 0.925
S 0.484 0.396 0.925
S 0.562 0.434 0.100
S 0.982 0.562 0.925
F 0.420 0.151 0.519
F 0.518 0.422 0.503
F 0.891 0.263 0.559
F 0.249 0.863 0.461
F 0.921 0.767 0.542
F 0.834 0.004 0.479
Sb has 3 S/F at 1.94–2.54 Å (uncounted ones from 2.46); W has 6 S at 2.40–2.41 Å; S–S contacts of 2.04–2.11 Å.
By those neighbours, the Sb polyhedra share corners and edges with one another and form isolated groups and chains; the W polyhedra share edges with one another and form sheets. All the bonds between cations and anions together form isolated groups, chains and sheets.

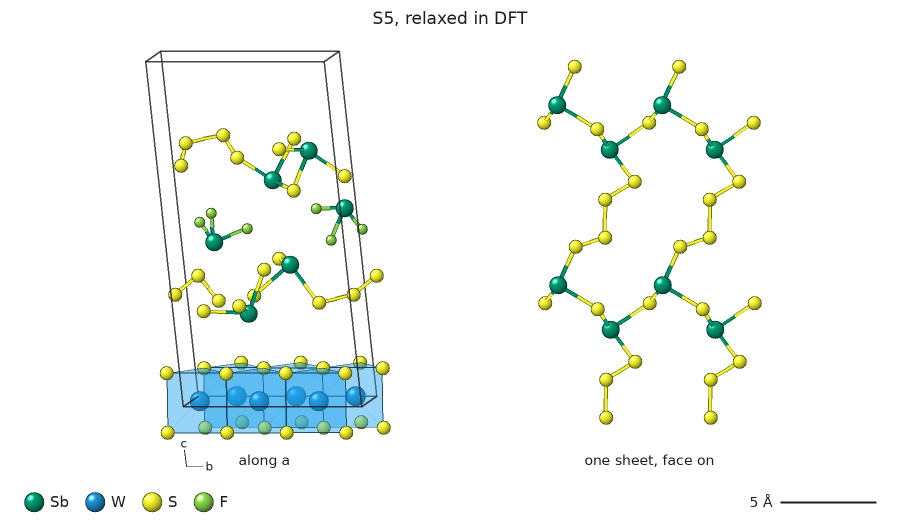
S5, relaxed in DFT, seen along a (left) and as one sheet, face on (right), with its conventional cell outlined. Polyhedra are drawn round W.

Volume 22.07 Å³/atom. Energy +2.0 meV/atom above DFT's lowest, where the learned potential had +2.3 above its own lowest of these.
On the final k-mesh, 4×3×2, the largest force is 0.033 eV/Å.
The gap is 1.78 eV, and the smallest direct one 1.80 eV.
The valence top lies at k = (0.000, 0.333, 0.500) in the calculated cell's axes, and is 56% S p, 20% Sb p, 10% Sb s, 6% W d and 4% F p. Its inverse masses along x, y and z are 0.37, 0.06 and 0.03 per electron mass.
The conduction bottom lies at k = (0.000, 0.000, 0.500) in the calculated cell's axes, and is 41% W d, 23% S p, 22% Sb p, 6% S s and 4% Sb s. Its inverse masses along x, y and z are 1.10, 0.51 and 1.16 per electron mass.
The relaxation and the bands in r²SCAN+rVV10 took 8496 s on 60 CPU cores (Intel(R) Xeon(R) Processor).
In our DFT code, on that code's own k-mesh, r²SCAN without rVV10 gives a gap of 1.82 eV and the hybrid with 13.5% exact exchange 2.49 eV. That share is 1/ε∞, with ε∞ = 7.40 from r²SCAN's linear response for S2, since this one's own ε∞ wasn't calculated. Adding the shift gives 2.45 eV.
The density of states per eV and atom, smeared by 0.1 eV, against the energy in eV from the valence top. An orbital's share counts only what lies in the atoms' spheres. Energies with no states are left out. Columns: total, F p, S p, Sb p, W d.
-8.0: 0.04 0.00 0.00 0.00 0.00
-7.8: 0.11 0.00 0.01 0.00 0.00
-7.6: 0.09 0.00 0.01 0.00 0.00
-7.4: 0.11 0.01 0.01 0.00 0.00
-7.2: 0.06 0.00 0.00 0.00 0.00
-7.0: 0.10 0.00 0.01 0.00 0.01
-6.8: 0.13 0.00 0.02 0.00 0.01
-6.6: 0.42 0.09 0.04 0.02 0.03
-6.4: 0.56 0.15 0.05 0.03 0.04
-6.2: 0.64 0.16 0.06 0.03 0.05
-6.0: 0.72 0.13 0.10 0.02 0.07
-5.8: 0.51 0.08 0.08 0.02 0.04
-5.6: 0.44 0.11 0.06 0.02 0.03
-5.4: 0.54 0.13 0.07 0.01 0.03
-5.2: 0.55 0.19 0.06 0.01 0.02
-5.0: 0.74 0.16 0.09 0.01 0.04
-4.8: 1.03 0.21 0.13 0.02 0.09
-4.6: 0.86 0.24 0.10 0.02 0.05
-4.4: 0.71 0.26 0.08 0.02 0.03
-4.2: 0.78 0.29 0.08 0.02 0.05
-4.0: 0.96 0.32 0.11 0.02 0.08
-3.8: 0.99 0.17 0.16 0.02 0.13
-3.6: 0.73 0.07 0.12 0.03 0.08
-3.4: 0.55 0.04 0.10 0.03 0.05
-3.2: 0.44 0.03 0.08 0.03 0.03
-3.0: 0.59 0.05 0.10 0.04 0.07
-2.8: 0.53 0.04 0.09 0.03 0.07
-2.6: 0.72 0.02 0.15 0.02 0.09
-2.4: 0.84 0.02 0.18 0.02 0.09
-2.2: 0.65 0.01 0.15 0.02 0.07
-2.0: 0.54 0.01 0.12 0.03 0.03
-1.8: 0.58 0.01 0.14 0.03 0.02
-1.6: 0.56 0.01 0.13 0.02 0.02
-1.4: 0.59 0.01 0.13 0.02 0.05
-1.2: 0.79 0.01 0.16 0.02 0.13
-1.0: 0.65 0.00 0.11 0.01 0.16
-0.8: 0.48 0.00 0.09 0.01 0.09
-0.6: 0.55 0.00 0.11 0.02 0.09
-0.4: 0.45 0.00 0.10 0.02 0.06
-0.2: 0.31 0.00 0.06 0.02 0.04
0.0: 0.19 0.00 0.04 0.01 0.02
0.2: 0.01 0.00 0.00 0.00 0.00
1.8: 0.09 0.00 0.01 0.01 0.03
2.0: 0.28 0.00 0.03 0.02 0.07
2.2: 0.39 0.00 0.04 0.03 0.12
2.4: 0.58 0.00 0.06 0.04 0.20
2.6: 0.73 0.00 0.08 0.05 0.25
2.8: 0.89 0.00 0.10 0.06 0.31
3.0: 0.80 0.00 0.09 0.06 0.28
3.2: 0.76 0.01 0.07 0.06 0.26
3.4: 0.80 0.01 0.08 0.08 0.23
3.6: 0.73 0.01 0.08 0.08 0.19
3.8: 0.68 0.01 0.08 0.08 0.16
4.0: 0.69 0.01 0.09 0.10 0.13
4.2: 0.57 0.01 0.08 0.07 0.11
4.4: 0.49 0.01 0.07 0.08 0.06
4.6: 0.56 0.01 0.08 0.08 0.09
4.8: 0.68 0.02 0.10 0.08 0.15
5.0: 0.48 0.02 0.06 0.08 0.08
5.2: 0.26 0.01 0.03 0.05 0.04
5.4: 0.25 0.00 0.03 0.02 0.06
5.6: 0.20 0.00 0.02 0.02 0.03

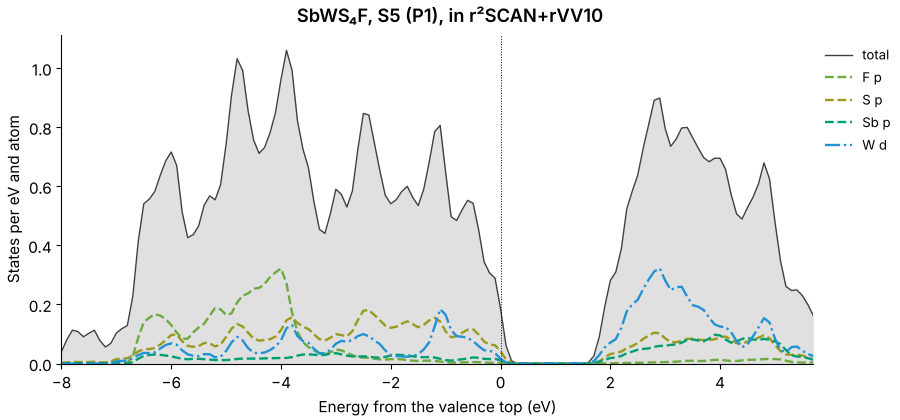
Density of states of S5, smeared by 0.1 eV. The gap on the k-mesh is 1.78 eV. The valence top has most weight on S p, and the conduction bottom on W d. No bands along a path were calculated for this cell of 42 atoms.

S52, an ordered state, has 42 atoms in the cell that was calculated.
The relaxation didn't finish. Its last structure:
P1; a 5.474, b 9.486, c 18.455, α 90.9, β 96.1, γ 90.3
Sb 0.414 0.987 0.528
Sb 0.325 0.273 0.351
Sb 0.614 0.349 0.632
Sb 0.072 0.114 0.730
Sb 0.765 0.493 0.255
Sb 0.990 0.646 0.474
W 0.538 0.894 0.991
W 0.039 0.394 0.992
W 0.537 0.561 0.991
W 0.037 0.061 0.991
W 0.538 0.228 0.991
W 0.038 0.728 0.991
S 0.189 0.871 0.695
S 0.922 0.173 0.604
S 0.608 0.128 0.282
S 0.736 0.660 0.732
S 0.489 0.212 0.736
S 0.719 0.406 0.378
S 0.921 0.474 0.719
S 0.893 0.734 0.301
S 0.341 0.058 0.906
S 0.842 0.226 0.906
S 0.902 0.897 0.077
S 0.402 0.064 0.076
S 0.340 0.725 0.906
S 0.902 0.564 0.077
S 0.538 0.795 0.320
S 0.846 0.793 0.656
S 0.177 0.406 0.242
S 0.432 0.944 0.245
S 0.841 0.892 0.906
S 0.340 0.392 0.906
S 0.403 0.730 0.077
S 0.901 0.230 0.077
S 0.841 0.558 0.907
S 0.403 0.396 0.076
F 0.697 0.903 0.492
F 0.492 0.169 0.486
F 0.211 0.946 0.438
F 0.280 0.734 0.534
F 0.231 0.540 0.428
F 0.981 0.500 0.546
Sb has 3 S/F at 1.92–2.51 Å (uncounted ones from 2.51); W has 6 S at 2.40–2.41 Å; S–S contacts of 2.04–2.09 Å.
By those neighbours, the Sb polyhedra share corners with one another and form isolated groups and chains; the W polyhedra share edges with one another and form sheets. All the bonds between cations and anions together form isolated groups, chains and sheets.
Volume 22.68 Å³/atom. Energy +7.5 meV/atom above DFT's lowest, where the learned potential had +5.1 above its own lowest of these.
On the final k-mesh, 4×3×2, the largest force is 0.043 eV/Å.
The gap is 1.85 eV, and the smallest direct one 1.87 eV.
The valence top lies at k = (0.500, 0.000, 0.500) in the calculated cell's axes, and is 72% S p, 15% Sb p and 6% Sb s. Its inverse masses along x, y and z are 0.85, 0.13 and 0.01 per electron mass.
The conduction bottom lies at k = (0.000, 0.000, 0.000) in the calculated cell's axes, and is 86% W d, 9% W s and 3% S p, 2-fold degenerate or nearly so. Its inverse masses along x, y and z, as a mean over those bands, are 3.21, 3.20 and 0.01 per electron mass.
The relaxation and the bands in r²SCAN+rVV10 took 5342 s on 60 CPU cores (Intel(R) Xeon(R) Processor).
In our DFT code, on that code's own k-mesh, r²SCAN without rVV10 gives a gap of 1.88 eV and the hybrid with 13.5% exact exchange 2.50 eV. That share is 1/ε∞, with ε∞ = 7.40 from r²SCAN's linear response for S2, since this one's own ε∞ wasn't calculated. Adding the shift gives 2.48 eV.

S6, an ordered state, has 42 atoms in the cell that was calculated.
Its relaxation, from the learned potential's structure, with the volume in Å³/atom, the pressure in GPa, the largest force in eV/Å and the energy in meV/atom above the last step's:
21.761 +1.17 0.775 +4.14
22.097 +0.84 0.759 +3.93
22.014 +0.43 0.355 +1.96
21.899 +0.01 0.202 +1.73
21.950 -0.02 0.107 +1.38
21.968 +0.07 0.064 +1.33
21.938 +0.08 0.053 +1.28
21.943 +0.02 0.067 +1.33
21.933 +0.01 0.014 +1.26
21.865 +0.11 0.051 +1.32
21.907 +0.13 0.028 +1.27
21.907 +0.08 0.182 +0.29
22.237 -0.23 0.183 +0.54
21.923 +0.05 0.053 +0.03
21.982 +0.09 0.030 0.00
Relaxed:
P1; a 5.506, b 9.448, c 17.998, α 96.4, β 96.9, γ 90.6
Sb 0.451 0.052 0.540
Sb 0.804 0.273 0.377
Sb 0.688 0.565 0.607
Sb 0.183 0.404 0.723
Sb 0.284 0.463 0.271
Sb 0.936 0.796 0.439
W 0.100 0.980 0.990
W 0.601 0.480 0.992
W 0.101 0.647 0.992
W 0.601 0.146 0.991
W 0.101 0.313 0.992
W 0.600 0.813 0.991
S 0.299 0.146 0.700
S 0.039 0.412 0.590
S 0.712 0.111 0.254
S 0.879 0.907 0.730
S 0.606 0.489 0.728
S 0.838 0.438 0.280
S 0.026 0.724 0.680
S 0.354 0.706 0.347
S 0.898 0.792 0.903
S 0.399 0.960 0.902
S 0.470 0.666 0.080
S 0.968 0.833 0.079
S 0.899 0.460 0.904
S 0.470 0.330 0.079
S 0.320 0.843 0.265
S 0.944 0.065 0.666
S 0.376 0.353 0.385
S 0.686 0.897 0.255
S 0.397 0.627 0.904
S 0.899 0.128 0.902
S 0.969 0.499 0.080
S 0.467 0.998 0.078
S 0.399 0.295 0.903
S 0.969 0.164 0.079
F 0.561 0.029 0.439
F 0.506 0.256 0.539
F 0.117 0.068 0.490
F 0.757 0.826 0.527
F 0.906 0.595 0.450
F 0.236 0.803 0.510
Sb has 3 S/F at 1.93–2.54 Å (uncounted ones from 2.60); W has 6 S at 2.39–2.41 Å; S–S contacts of 2.03–2.10 Å.
By those neighbours, the Sb polyhedra share corners with one another and form isolated groups and chains; the W polyhedra share edges with one another and form sheets. All the bonds between cations and anions together form isolated groups, chains and sheets.

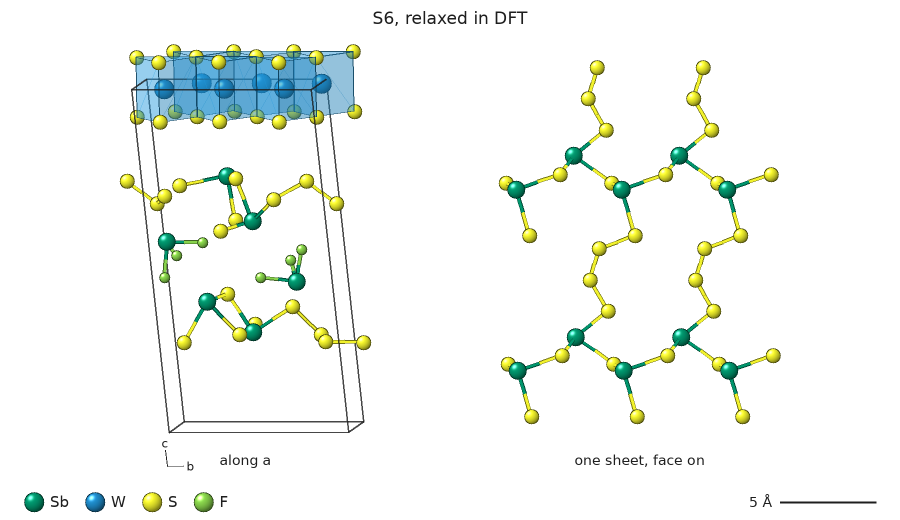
S6, relaxed in DFT, seen along a (left) and as one sheet, face on (right), with its conventional cell outlined. Polyhedra are drawn round W.

Volume 21.98 Å³/atom. Energy +1.8 meV/atom above DFT's lowest, where the learned potential had +2.4 above its own lowest of these.
On the final k-mesh, 4×3×2, the largest force is 0.025 eV/Å.
The gap is 1.79 eV, and the smallest direct one 1.86 eV.
The valence top lies at k = (0.500, 0.000, 0.500) in the calculated cell's axes, and is 66% S p, 13% Sb p, 11% Sb s and 6% F p. Its inverse masses along x, y and z are 0.98, 0.61 and 0.00 per electron mass.
The conduction bottom lies at k = (0.000, 0.000, 0.000) in the calculated cell's axes, and is 86% W d, 9% W s and 3% S p, 2-fold degenerate or nearly so. Its inverse masses along x, y and z, as a mean over those bands, are 3.20, 3.24 and 0.00 per electron mass.
The relaxation and the bands in r²SCAN+rVV10 took 7938 s on 60 CPU cores (AMD EPYC).
In our DFT code, on that code's own k-mesh, r²SCAN without rVV10 gives a gap of 1.81 eV and the hybrid with 13.5% exact exchange 2.49 eV. That share is 1/ε∞, with ε∞ = 7.40 from r²SCAN's linear response for S2, since this one's own ε∞ wasn't calculated. Adding the shift gives 2.47 eV.
The density of states per eV and atom, smeared by 0.1 eV, against the energy in eV from the valence top. An orbital's share counts only what lies in the atoms' spheres. Energies with no states are left out. Columns: total, F p, S p, Sb p, W d.
-8.0: 0.02 0.00 0.00 0.00 0.00
-7.8: 0.10 0.00 0.01 0.00 0.00
-7.6: 0.09 0.00 0.01 0.00 0.00
-7.4: 0.04 0.00 0.00 0.00 0.00
-7.2: 0.08 0.00 0.01 0.00 0.00
-7.0: 0.13 0.00 0.02 0.00 0.01
-6.8: 0.14 0.00 0.02 0.00 0.01
-6.6: 0.45 0.10 0.04 0.02 0.03
-6.4: 0.62 0.19 0.05 0.03 0.04
-6.2: 0.73 0.23 0.06 0.04 0.05
-6.0: 0.71 0.15 0.09 0.03 0.07
-5.8: 0.61 0.07 0.11 0.01 0.04
-5.6: 0.41 0.08 0.06 0.01 0.03
-5.4: 0.44 0.09 0.06 0.01 0.03
-5.2: 0.61 0.18 0.07 0.02 0.02
-5.0: 0.82 0.17 0.10 0.01 0.05
-4.8: 1.05 0.23 0.13 0.01 0.09
-4.6: 0.79 0.24 0.09 0.01 0.05
-4.4: 0.76 0.29 0.08 0.02 0.04
-4.2: 0.92 0.41 0.08 0.02 0.05
-4.0: 0.94 0.26 0.12 0.02 0.09
-3.8: 0.88 0.08 0.16 0.03 0.11
-3.6: 0.69 0.05 0.13 0.03 0.08
-3.4: 0.49 0.04 0.09 0.03 0.04
-3.2: 0.43 0.03 0.08 0.03 0.04
-3.0: 0.60 0.03 0.11 0.03 0.08
-2.8: 0.46 0.02 0.08 0.02 0.07
-2.6: 0.73 0.02 0.15 0.02 0.09
-2.4: 0.84 0.02 0.18 0.02 0.08
-2.2: 0.72 0.02 0.16 0.03 0.06
-2.0: 0.51 0.02 0.11 0.02 0.03
-1.8: 0.58 0.01 0.14 0.03 0.02
-1.6: 0.56 0.01 0.13 0.03 0.03
-1.4: 0.56 0.01 0.12 0.03 0.05
-1.2: 0.74 0.00 0.13 0.02 0.15
-1.0: 0.78 0.01 0.15 0.02 0.14
-0.8: 0.57 0.00 0.12 0.02 0.09
-0.6: 0.44 0.00 0.09 0.01 0.09
-0.4: 0.27 0.00 0.05 0.01 0.05
-0.2: 0.34 0.00 0.07 0.02 0.05
0.0: 0.11 0.00 0.03 0.01 0.01
1.6: 0.01 0.00 0.00 0.00 0.00
1.8: 0.06 0.00 0.00 0.00 0.03
2.0: 0.25 0.00 0.03 0.01 0.08
2.2: 0.52 0.00 0.05 0.04 0.16
2.4: 0.67 0.00 0.07 0.05 0.21
2.6: 0.80 0.00 0.09 0.05 0.28
2.8: 0.99 0.01 0.11 0.07 0.33
3.0: 0.83 0.01 0.09 0.08 0.25
3.2: 0.77 0.01 0.08 0.07 0.25
3.4: 0.74 0.01 0.08 0.06 0.22
3.6: 0.70 0.01 0.08 0.07 0.19
3.8: 0.67 0.01 0.08 0.08 0.14
4.0: 0.61 0.01 0.08 0.07 0.13
4.2: 0.57 0.01 0.08 0.08 0.09
4.4: 0.48 0.02 0.06 0.08 0.06
4.6: 0.53 0.02 0.07 0.08 0.10
4.8: 0.64 0.01 0.09 0.07 0.16
5.0: 0.36 0.01 0.04 0.06 0.06
5.2: 0.30 0.01 0.04 0.05 0.05
5.4: 0.27 0.00 0.03 0.04 0.05
5.6: 0.24 0.01 0.02 0.03 0.03

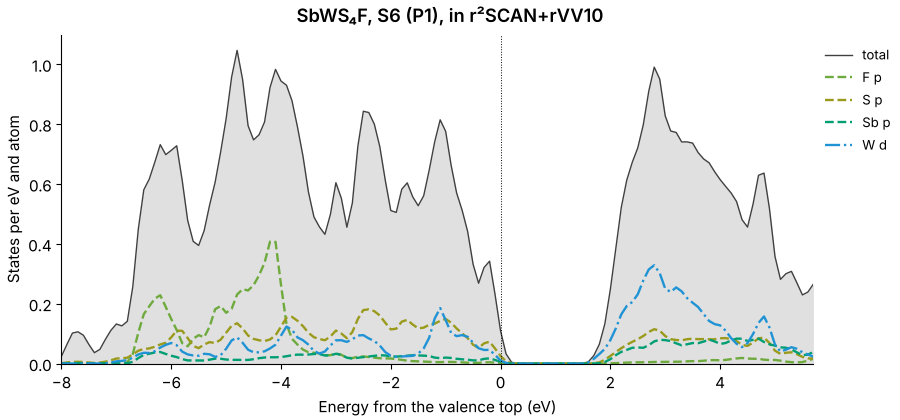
Density of states of S6, smeared by 0.1 eV. The gap on the k-mesh is 1.79 eV. The valence top has most weight on S p, and the conduction bottom on W d. No bands along a path were calculated for this cell of 42 atoms.

S7, an ordered state, has 42 atoms in the cell that was calculated.
Its relaxation, from the learned potential's structure, with the volume in Å³/atom, the pressure in GPa, the largest force in eV/Å and the energy in meV/atom above the last step's:
21.768 +1.17 0.772 +4.17
22.112 +0.85 0.757 +3.86
21.977 +0.41 0.322 +1.87
21.888 -0.01 0.201 +1.71
21.983 -0.03 0.088 +1.35
21.960 +0.07 0.063 +1.34
21.905 +0.06 0.042 +1.33
21.841 +0.11 0.088 +1.44
21.920 +0.02 0.104 +1.37
22.047 +0.01 0.096 +1.57
21.962 +0.09 0.056 +1.26
21.975 +0.05 0.035 +1.25
21.975 +0.04 0.173 +0.27
22.306 -0.23 0.184 +0.65
21.945 +0.01 0.062 +0.06
21.977 +0.07 0.025 0.00
Relaxed:
P1; a 5.504, b 9.447, c 17.923, α 86.4, β 82.9, γ 89.4
Sb 0.449 0.766 0.460
Sb 0.799 0.491 0.622
Sb 0.687 0.275 0.392
Sb 0.182 0.475 0.277
Sb 0.279 0.267 0.728
Sb 0.935 0.990 0.560
W 0.099 0.986 0.009
W 0.599 0.486 0.008
W 0.099 0.320 0.008
W 0.599 0.820 0.009
W 0.098 0.653 0.008
W 0.598 0.153 0.008
S 0.298 0.726 0.300
S 0.037 0.423 0.410
S 0.710 0.613 0.745
S 0.877 0.974 0.270
S 0.604 0.391 0.271
S 0.833 0.294 0.718
S 0.024 0.140 0.319
S 0.351 0.049 0.653
S 0.897 0.144 0.096
S 0.397 0.977 0.097
S 0.467 0.996 0.921
S 0.966 0.830 0.921
S 0.897 0.476 0.096
S 0.468 0.330 0.920
S 0.319 0.885 0.735
S 0.942 0.795 0.333
S 0.370 0.415 0.614
S 0.684 0.827 0.744
S 0.396 0.310 0.096
S 0.897 0.809 0.097
S 0.967 0.162 0.920
S 0.466 0.664 0.921
S 0.397 0.642 0.096
S 0.968 0.497 0.919
F 0.558 0.755 0.561
F 0.503 0.563 0.461
F 0.114 0.735 0.510
F 0.756 0.987 0.473
F 0.904 0.194 0.549
F 0.236 0.006 0.490
Sb has 3 S/F at 1.94–2.54 Å (uncounted ones from 2.60); W has 6 S at 2.39–2.41 Å; S–S contacts of 2.03–2.10 Å.
By those neighbours, the Sb polyhedra share corners with one another and form isolated groups and chains; the W polyhedra share edges with one another and form sheets. All the bonds between cations and anions together form isolated groups, chains and sheets.

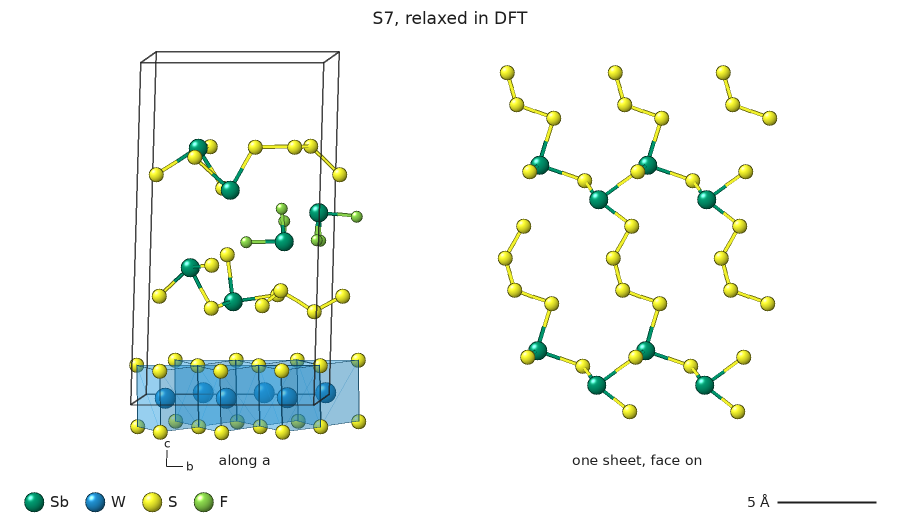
S7, relaxed in DFT, seen along a (left) and as one sheet, face on (right), with its conventional cell outlined. Polyhedra are drawn round W.

Volume 21.98 Å³/atom. Energy +1.8 meV/atom above DFT's lowest, where the learned potential had +2.4 above its own lowest of these.
On the final k-mesh, 4×3×2, the largest force is 0.028 eV/Å.
The gap is 1.79 eV, and the smallest direct one 1.86 eV.
The valence top lies at k = (0.500, 0.000, 0.500) in the calculated cell's axes, and is 66% S p, 13% Sb p, 11% Sb s and 6% F p. Its inverse masses along x, y and z are 0.98, 0.59 and 0.01 per electron mass.
The conduction bottom lies at k = (0.000, 0.000, 0.000) in the calculated cell's axes, and is 86% W d, 9% W s and 3% S p, 2-fold degenerate or nearly so. Its inverse masses along x, y and z, as a mean over those bands, are 3.18, 3.24 and 0.01 per electron mass.
The relaxation and the bands in r²SCAN+rVV10 took 6537 s on 60 CPU cores (Intel(R) Xeon(R) Processor).
In our DFT code, on that code's own k-mesh, r²SCAN without rVV10 gives a gap of 1.81 eV and the hybrid with 13.5% exact exchange 2.50 eV. That share is 1/ε∞, with ε∞ = 7.40 from r²SCAN's linear response for S2, since this one's own ε∞ wasn't calculated. Adding the shift gives 2.48 eV.
The density of states per eV and atom, smeared by 0.1 eV, against the energy in eV from the valence top. An orbital's share counts only what lies in the atoms' spheres. Energies with no states are left out. Columns: total, F p, S p, Sb p, W d.
-8.0: 0.02 0.00 0.00 0.00 0.00
-7.8: 0.10 0.00 0.01 0.00 0.00
-7.6: 0.09 0.00 0.01 0.00 0.00
-7.4: 0.04 0.00 0.00 0.00 0.00
-7.2: 0.08 0.00 0.01 0.00 0.00
-7.0: 0.13 0.00 0.02 0.00 0.01
-6.8: 0.14 0.01 0.02 0.00 0.01
-6.6: 0.46 0.11 0.04 0.02 0.03
-6.4: 0.61 0.19 0.05 0.03 0.04
-6.2: 0.73 0.23 0.06 0.04 0.05
-6.0: 0.71 0.15 0.09 0.03 0.07
-5.8: 0.62 0.07 0.11 0.02 0.04
-5.6: 0.41 0.08 0.06 0.01 0.03
-5.4: 0.45 0.09 0.06 0.01 0.03
-5.2: 0.60 0.18 0.07 0.02 0.02
-5.0: 0.82 0.17 0.10 0.01 0.05
-4.8: 1.05 0.23 0.14 0.01 0.09
-4.6: 0.79 0.24 0.09 0.01 0.05
-4.4: 0.76 0.29 0.08 0.02 0.04
-4.2: 0.93 0.41 0.08 0.02 0.05
-4.0: 0.94 0.26 0.12 0.02 0.09
-3.8: 0.88 0.08 0.16 0.03 0.11
-3.6: 0.69 0.05 0.12 0.03 0.08
-3.4: 0.50 0.04 0.09 0.03 0.04
-3.2: 0.42 0.03 0.08 0.03 0.04
-3.0: 0.60 0.03 0.11 0.03 0.08
-2.8: 0.46 0.02 0.09 0.02 0.07
-2.6: 0.73 0.02 0.15 0.02 0.09
-2.4: 0.83 0.02 0.18 0.02 0.08
-2.2: 0.74 0.02 0.16 0.03 0.06
-2.0: 0.51 0.02 0.11 0.02 0.03
-1.8: 0.58 0.01 0.14 0.02 0.02
-1.6: 0.55 0.01 0.13 0.03 0.03
-1.4: 0.56 0.01 0.12 0.03 0.05
-1.2: 0.74 0.00 0.13 0.02 0.15
-1.0: 0.77 0.01 0.15 0.02 0.14
-0.8: 0.57 0.00 0.12 0.02 0.09
-0.6: 0.44 0.00 0.09 0.01 0.09
-0.4: 0.27 0.00 0.05 0.01 0.05
-0.2: 0.34 0.00 0.07 0.02 0.05
0.0: 0.11 0.00 0.03 0.01 0.01
1.6: 0.01 0.00 0.00 0.00 0.00
1.8: 0.07 0.00 0.00 0.00 0.03
2.0: 0.24 0.00 0.02 0.01 0.08
2.2: 0.53 0.00 0.05 0.04 0.17
2.4: 0.66 0.00 0.07 0.05 0.20
2.6: 0.80 0.00 0.09 0.05 0.28
2.8: 1.00 0.01 0.12 0.07 0.33
3.0: 0.82 0.01 0.09 0.08 0.25
3.2: 0.77 0.01 0.08 0.07 0.26
3.4: 0.74 0.01 0.08 0.06 0.22
3.6: 0.71 0.01 0.08 0.07 0.19
3.8: 0.67 0.01 0.08 0.08 0.14
4.0: 0.62 0.01 0.08 0.07 0.13
4.2: 0.57 0.01 0.08 0.08 0.08
4.4: 0.48 0.02 0.06 0.08 0.05
4.6: 0.53 0.02 0.07 0.08 0.10
4.8: 0.64 0.01 0.09 0.07 0.16
5.0: 0.36 0.01 0.04 0.06 0.06
5.2: 0.31 0.01 0.04 0.06 0.05
5.4: 0.26 0.00 0.03 0.04 0.05
5.6: 0.24 0.01 0.02 0.03 0.03
5.8: 0.23 0.01 0.01 0.03 0.02

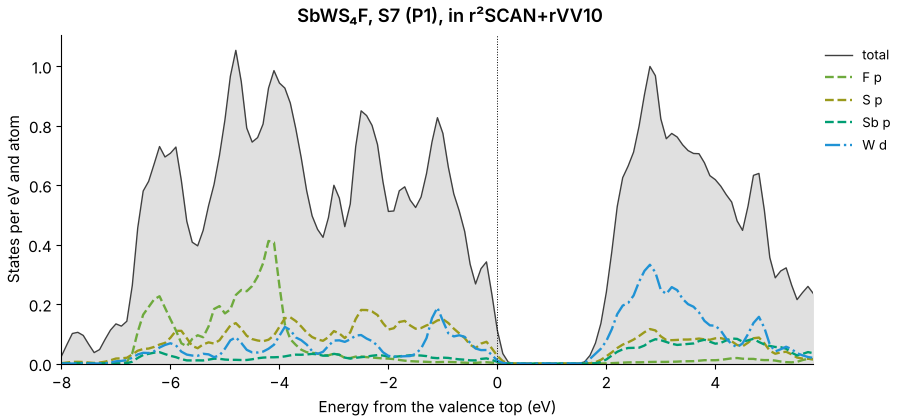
Density of states of S7, smeared by 0.1 eV. The gap on the k-mesh is 1.79 eV. The valence top has most weight on S p, and the conduction bottom on W d. No bands along a path were calculated for this cell of 42 atoms.

S8, an ordered state, has 42 atoms in the cell that was calculated.
Its relaxation, from the learned potential's structure, with the volume in Å³/atom, the pressure in GPa, the largest force in eV/Å and the energy in meV/atom above the last step's:
21.457 +1.21 0.739 +5.85
21.802 +0.82 0.739 +5.51
21.749 +0.45 0.391 +3.30
21.667 0.00 0.151 +2.66
21.711 -0.08 0.239 +2.80
21.728 +0.06 0.071 +2.40
21.697 +0.07 0.045 +2.34
21.696 +0.03 0.056 +2.34
21.699 -0.01 0.064 +2.31
21.658 +0.07 0.019 +2.31
21.658 +0.06 0.243 +0.67
21.998 -0.28 0.239 +1.04
21.636 +0.02 0.076 +0.12
21.660 +0.05 0.037 0.00
Relaxed:
P1; a 5.503, b 9.441, c 17.999, α 100.1, β 98.6, γ 90.1
Sb 0.019 0.794 0.536
Sb 0.486 0.474 0.379
Sb 0.125 0.334 0.603
Sb 0.573 0.597 0.714
Sb 0.921 0.217 0.271
Sb 0.478 0.016 0.448
W 0.866 0.895 0.992
W 0.365 0.396 0.992
W 0.866 0.229 0.992
W 0.366 0.729 0.992
W 0.867 0.562 0.992
W 0.367 0.062 0.992
S 0.218 0.018 0.719
S 0.574 0.406 0.606
S 0.460 0.577 0.257
S 0.588 0.968 0.711
S 0.116 0.551 0.702
S 0.373 0.258 0.279
S 0.200 0.234 0.726
S 0.939 0.025 0.354
S 0.990 0.033 0.903
S 0.489 0.866 0.902
S 0.577 0.926 0.082
S 0.078 0.759 0.081
S 0.989 0.365 0.903
S 0.577 0.260 0.082
S 0.879 0.839 0.274
S 0.563 0.784 0.629
S 0.928 0.403 0.381
S 0.499 0.793 0.264
S 0.491 0.199 0.903
S 0.990 0.699 0.903
S 0.078 0.092 0.081
S 0.578 0.593 0.081
S 0.489 0.532 0.903
S 0.077 0.426 0.082
F 0.735 0.757 0.453
F 0.034 0.587 0.528
F 0.218 0.776 0.453
F 0.289 0.047 0.534
F 0.476 0.223 0.455
F 0.769 0.039 0.527
Sb has 3 S/F at 1.94–2.55 Å; W has 6 S at 2.40–2.41 Å; S–S contacts of 2.03–2.12 Å.
By those neighbours, the Sb polyhedra share corners and edges with one another and form isolated groups and chains; the W polyhedra share edges with one another and form sheets. All the bonds between cations and anions together form isolated groups, chains and sheets.

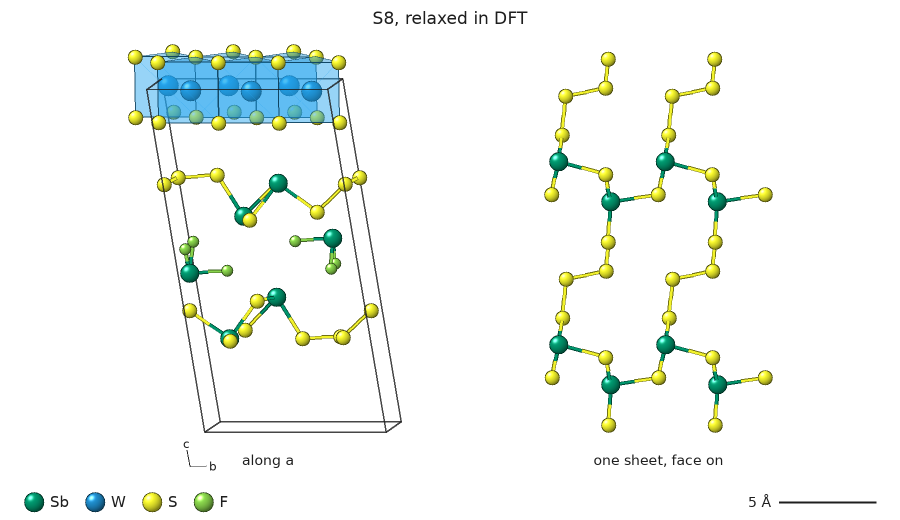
S8, relaxed in DFT, seen along a (left) and as one sheet, face on (right), with its conventional cell outlined. Polyhedra are drawn round W.

Volume 21.66 Å³/atom. Energy +1.2 meV/atom above DFT's lowest, where the learned potential had +2.5 above its own lowest of these.
On the final k-mesh, 4×3×2, the largest force is 0.039 eV/Å.
The gap is 1.75 eV, and the smallest direct one 1.85 eV.
The valence top lies at k = (0.000, 0.333, 0.500) in the calculated cell's axes, and is 65% S p, 15% Sb p, 9% W d and 5% Sb s. Its inverse masses along x, y and z are 0.56, 0.44 and 0.28 per electron mass.
The conduction bottom lies at k = (0.000, 0.000, 0.000) in the calculated cell's axes, and is 86% W d, 9% W s and 3% S p, 2-fold degenerate or nearly so. Its inverse masses along x, y and z, as a mean over those bands, are 3.19, 3.26 and 0.00 per electron mass.
The relaxation and the bands in r²SCAN+rVV10 took 7492 s on 60 CPU cores (Intel(R) Xeon(R) Processor).
In our DFT code, on that code's own k-mesh, r²SCAN without rVV10 gives a gap of 1.72 eV and the hybrid with 13.5% exact exchange 2.42 eV. That share is 1/ε∞, with ε∞ = 7.40 from r²SCAN's linear response for S2, since this one's own ε∞ wasn't calculated. Adding the shift gives 2.45 eV.
The density of states per eV and atom, smeared by 0.1 eV, against the energy in eV from the valence top. An orbital's share counts only what lies in the atoms' spheres. Energies with no states are left out. Columns: total, F p, S p, Sb p, W d.
-8.0: 0.05 0.00 0.00 0.00 0.00
-7.8: 0.14 0.00 0.01 0.00 0.00
-7.6: 0.05 0.00 0.00 0.00 0.00
-7.4: 0.05 0.00 0.00 0.00 0.00
-7.2: 0.08 0.00 0.01 0.00 0.00
-7.0: 0.13 0.00 0.02 0.00 0.01
-6.8: 0.23 0.04 0.02 0.01 0.01
-6.6: 0.60 0.18 0.05 0.03 0.03
-6.4: 0.75 0.26 0.06 0.05 0.04
-6.2: 0.62 0.15 0.07 0.02 0.06
-6.0: 0.65 0.11 0.09 0.02 0.07
-5.8: 0.54 0.08 0.09 0.01 0.03
-5.6: 0.43 0.08 0.06 0.01 0.03
-5.4: 0.68 0.16 0.09 0.02 0.03
-5.2: 0.65 0.20 0.07 0.02 0.02
-5.0: 0.97 0.24 0.11 0.01 0.06
-4.8: 0.94 0.21 0.12 0.01 0.08
-4.6: 0.70 0.24 0.08 0.01 0.04
-4.4: 0.89 0.40 0.08 0.02 0.04
-4.2: 0.81 0.29 0.09 0.02 0.05
-4.0: 0.89 0.12 0.15 0.02 0.12
-3.8: 0.81 0.05 0.15 0.03 0.10
-3.6: 0.67 0.04 0.12 0.03 0.07
-3.4: 0.45 0.03 0.08 0.03 0.04
-3.2: 0.45 0.03 0.08 0.03 0.05
-3.0: 0.57 0.04 0.10 0.03 0.08
-2.8: 0.52 0.03 0.10 0.02 0.08
-2.6: 0.76 0.01 0.16 0.02 0.10
-2.4: 0.84 0.02 0.19 0.02 0.08
-2.2: 0.67 0.01 0.15 0.03 0.05
-2.0: 0.50 0.01 0.12 0.02 0.02
-1.8: 0.59 0.01 0.14 0.02 0.02
-1.6: 0.53 0.01 0.13 0.02 0.03
-1.4: 0.64 0.01 0.14 0.03 0.07
-1.2: 0.84 0.01 0.15 0.02 0.18
-1.0: 0.66 0.01 0.13 0.02 0.11
-0.8: 0.52 0.00 0.10 0.01 0.09
-0.6: 0.26 0.00 0.04 0.00 0.08
-0.4: 0.18 0.00 0.03 0.01 0.05
-0.2: 0.37 0.00 0.08 0.02 0.04
0.0: 0.11 0.00 0.03 0.01 0.01
1.6: 0.02 0.00 0.00 0.00 0.01
1.8: 0.14 0.00 0.01 0.02 0.04
2.0: 0.36 0.00 0.04 0.03 0.09
2.2: 0.60 0.00 0.06 0.05 0.18
2.4: 0.71 0.00 0.08 0.06 0.21
2.6: 0.84 0.01 0.10 0.06 0.28
2.8: 0.98 0.01 0.12 0.07 0.33
3.0: 0.82 0.01 0.09 0.08 0.25
3.2: 0.86 0.01 0.10 0.07 0.26
3.4: 0.74 0.01 0.09 0.07 0.20
3.6: 0.66 0.01 0.08 0.06 0.18
3.8: 0.61 0.02 0.07 0.08 0.14
4.0: 0.54 0.01 0.07 0.06 0.12
4.2: 0.53 0.01 0.07 0.08 0.07
4.4: 0.47 0.02 0.06 0.09 0.06
4.6: 0.56 0.02 0.08 0.08 0.12
4.8: 0.57 0.01 0.08 0.06 0.14
5.0: 0.32 0.01 0.04 0.06 0.04
5.2: 0.31 0.01 0.04 0.05 0.06
5.4: 0.26 0.01 0.02 0.03 0.05

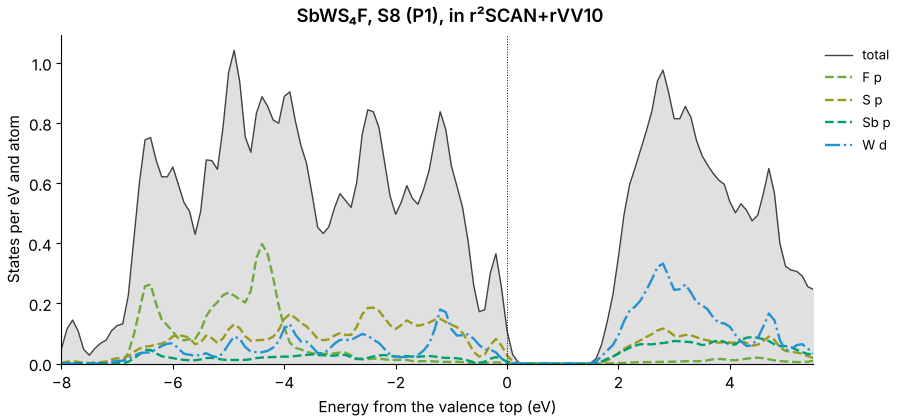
Density of states of S8, smeared by 0.1 eV. The gap on the k-mesh is 1.75 eV. The valence top has most weight on S p, and the conduction bottom on W d. No bands along a path were calculated for this cell of 42 atoms.
